# The electronic structure of Rb9Ca5Sn4H27, state by state

The nominal charges in Rb9Ca5Sn4H27 are Rb +1, Ca +2, Sn +2 and H -1. A search with a learned interatomic potential found its low states, of which a few were chosen to stand for the rest. The states were relaxed in DFT (VASP 6.6.1, r²SCAN+rVV10, PAW, a cutoff of 600 eV, no spin-orbit coupling and no U), keeping their symmetry. They were picked by the potential's energies, as the lowest states of the close polymorphs and of some unlike ones, with samples of the orderings, so some low states are left out. The relaxations used a coarser k-mesh than the final energies and bands. A structure is given by its space group, its conventional cell in Å and degrees, and one atom of each site, with its Wyckoff position and fractional coordinates. Wave vectors and meshes refer to the primitive cell that was calculated, which isn't always the one printed. An atom's neighbours are those within 1.2 times the distance of its nearest, with each distance scaled by the two atoms' covalent radii, and any within the sum of those radii.

F1-1, one ordering of polymorph F1, has 45 atoms in the cell that was calculated.
Its relaxation, from the learned potential's structure, with the volume in Å³/atom, the pressure in GPa, the largest force in eV/Å and the energy in meV/atom above the last step's:
19.741 +0.21 0.175 +0.44
20.138 -0.08 0.181 +0.53
19.892 -0.09 0.366 +0.14
19.978 -0.21 0.196 +0.35
19.901 -0.05 0.223 +0.06
19.880 +0.04 0.133 +0.02
19.963 -0.12 0.079 +0.03
19.919 -0.08 0.067 +0.01
19.902 -0.06 0.062 +0.01
19.895 -0.04 0.011 0.00
Relaxed:
P1; a 5.950, b 9.184, c 17.620, α 78.0, β 89.4, γ 72.2
Rb 0.952 0.144 0.829
Rb 0.207 0.650 0.035
Rb 0.912 0.249 0.073
Rb 0.493 0.062 0.183
Rb 0.729 0.630 0.174
Rb 0.742 0.624 0.866
Rb 0.313 0.352 0.513
Rb 0.981 0.043 0.532
Rb 0.716 0.650 0.610
Ca 0.576 0.938 0.408
Ca 0.937 0.207 0.297
Ca 0.331 0.401 0.286
Ca 0.093 0.779 0.330
Ca 0.690 0.547 0.403
Sn 0.425 0.304 0.941
Sn 0.522 0.962 0.985
Sn 0.329 0.462 0.732
Sn 0.165 0.796 0.736
H 0.011 0.247 0.641
H 0.117 0.331 0.922
H 0.385 0.762 0.427
H 0.753 0.936 0.058
H 0.458 0.814 0.727
H 0.570 0.086 0.646
H 0.038 0.444 0.750
H 0.368 0.307 0.043
H 0.763 0.570 0.028
H 0.320 0.147 0.336
H 0.115 0.333 0.201
H 0.739 0.911 0.916
H 0.651 0.298 0.379
H 0.099 0.172 0.663
H 0.965 0.442 0.327
H 0.630 0.324 0.210
H 0.213 0.658 0.220
H 0.796 0.391 0.522
H 0.566 0.154 0.664
H 0.335 0.545 0.370
H 0.686 0.792 0.309
H 0.244 0.524 0.627
H 0.042 0.006 0.232
H 0.507 0.998 0.524
H 0.882 0.703 0.445
H 0.910 0.991 0.379
H 0.194 0.768 0.840
Rb has 6 to 10 H at 2.73–3.50 Å (uncounted ones from 3.35); Ca has 6 or 7 H at 2.17–2.50 Å; Sn has 2 H at 1.79–1.84 Å; H–H contacts of 0.75 Å.
By those neighbours, the Rb polyhedra share corners, edges and faces with one another and form sheets; the Ca polyhedra share corners, edges and faces with one another and form sheets; no two Sn share an anion. All the bonds between cations and anions together form a three-dimensional network.

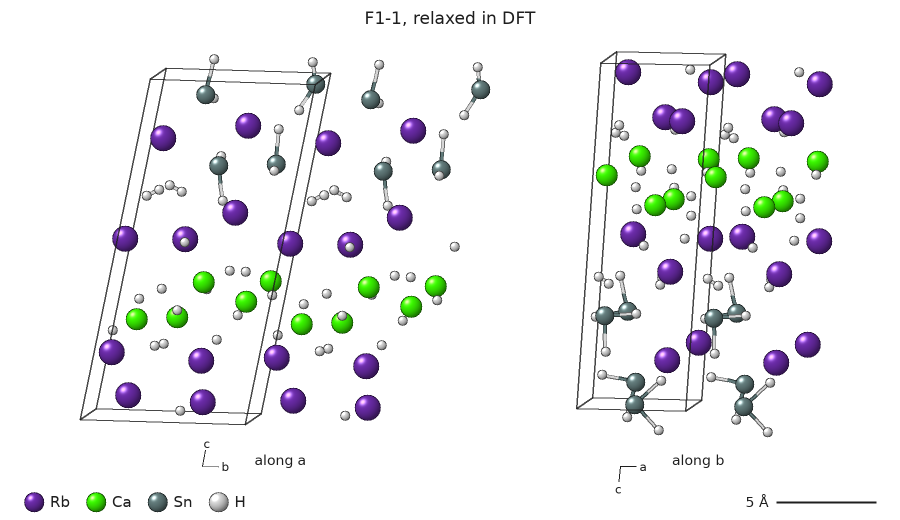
F1-1, relaxed in DFT, seen along a (left) and along b (right), with its conventional cell outlined. The bonds of Rb and Ca are left out.

Volume 19.89 Å³/atom. Energy +0.7 meV/atom above DFT's lowest, where the learned potential had 0.0 above its own lowest of these.
On the final k-mesh, 4×3×2, the largest force is 0.011 eV/Å.
The gap is 1.86 eV, and direct to within 0.005 eV.
The valence top lies at k = (0.000, 0.000, 0.000) in the calculated cell's axes, and is 67% Sn p, 18% H s, 5% Sn s and 5% Rb d. Its inverse masses along x, y and z are 0.60, 1.23 and 0.06 per electron mass.
The conduction bottom lies at k = (0.000, 0.000, 0.500) in the calculated cell's axes, and is 33% Sn p, 19% Rb s, 13% Rb d, 8% Sn d and 8% H s. Its inverse masses along x, y and z are 2.59, 0.44 and 0.41 per electron mass.
The relaxation and the bands in r²SCAN+rVV10 took 118.07 CPU core-hours.
In our DFT code, on that code's own k-mesh, r²SCAN without rVV10 gives a gap of 1.93 eV and the hybrid with 28.5% exact exchange 3.29 eV. That share is 1/ε∞, with ε∞ = 3.51 from r²SCAN's linear response for S2, since this one's own ε∞ wasn't calculated. Adding the shift gives 3.22 eV.
The density of states per eV and atom, smeared by 0.1 eV, against the energy in eV from the valence top. An orbital's share counts only what lies in the atoms' spheres. Energies with no states are left out. Columns: total, H s, Ca d, Rb d, Sn s, Sn p.
-8.0: 0.10 0.05 0.00 0.00 0.00 0.00
-7.8: 0.11 0.06 0.00 0.00 0.00 0.00
-7.6: 0.01 0.01 0.00 0.00 0.00 0.00
-7.4: 0.08 0.04 0.00 0.00 0.00 0.00
-7.2: 0.28 0.10 0.00 0.00 0.04 0.00
-7.0: 0.20 0.04 0.00 0.00 0.05 0.01
-6.8: 0.10 0.02 0.00 0.00 0.03 0.00
-5.2: 0.01 0.00 0.00 0.00 0.00 0.00
-5.0: 0.03 0.01 0.00 0.00 0.00 0.00
-4.8: 0.08 0.02 0.00 0.00 0.00 0.00
-4.6: 0.03 0.01 0.00 0.00 0.00 0.00
-4.4: 0.07 0.01 0.00 0.00 0.00 0.00
-4.2: 0.13 0.03 0.00 0.00 0.00 0.01
-4.0: 0.21 0.05 0.00 0.00 0.00 0.03
-3.8: 0.22 0.05 0.00 0.00 0.00 0.02
-3.6: 0.19 0.05 0.00 0.00 0.00 0.02
-3.4: 0.28 0.07 0.00 0.00 0.00 0.03
-3.2: 0.25 0.07 0.00 0.00 0.00 0.03
-3.0: 0.26 0.07 0.01 0.00 0.00 0.01
-2.8: 0.32 0.07 0.01 0.00 0.01 0.01
-2.6: 0.33 0.08 0.01 0.00 0.01 0.02
-2.4: 0.42 0.10 0.01 0.00 0.01 0.03
-2.2: 0.55 0.12 0.02 0.00 0.01 0.04
-2.0: 0.66 0.16 0.03 0.01 0.01 0.04
-1.8: 0.54 0.13 0.02 0.01 0.01 0.03
-1.6: 0.26 0.07 0.02 0.00 0.01 0.01
-1.4: 0.09 0.02 0.01 0.00 0.00 0.00
-1.2: 0.14 0.03 0.00 0.00 0.00 0.01
-1.0: 0.05 0.01 0.00 0.00 0.00 0.00
-0.6: 0.04 0.00 0.00 0.00 0.00 0.01
-0.4: 0.21 0.01 0.00 0.00 0.01 0.07
-0.2: 0.15 0.01 0.00 0.00 0.00 0.05
0.0: 0.04 0.00 0.00 0.00 0.00 0.01
1.8: 0.03 0.00 0.00 0.00 0.00 0.00
2.0: 0.17 0.00 0.02 0.01 0.00 0.01
2.2: 0.35 0.01 0.05 0.01 0.00 0.01
2.4: 0.32 0.01 0.04 0.01 0.00 0.02
2.6: 0.33 0.01 0.03 0.01 0.00 0.03
2.8: 0.37 0.01 0.03 0.02 0.01 0.04
3.0: 0.36 0.01 0.04 0.02 0.01 0.03
3.2: 0.37 0.01 0.05 0.02 0.01 0.03
3.4: 0.40 0.01 0.07 0.02 0.01 0.02
3.6: 0.45 0.01 0.09 0.03 0.01 0.02
3.8: 0.50 0.01 0.10 0.03 0.01 0.02
4.0: 0.51 0.01 0.11 0.04 0.00 0.01
4.2: 0.50 0.01 0.10 0.04 0.01 0.01
4.4: 0.57 0.01 0.12 0.05 0.00 0.02
4.6: 0.56 0.01 0.11 0.06 0.00 0.01
4.8: 0.59 0.01 0.11 0.07 0.00 0.01
5.0: 0.58 0.01 0.11 0.07 0.00 0.02
5.2: 0.62 0.01 0.12 0.08 0.00 0.02
5.4: 0.67 0.01 0.13 0.10 0.00 0.02
5.6: 0.65 0.01 0.15 0.09 0.00 0.02
5.8: 0.67 0.01 0.17 0.09 0.00 0.01
6.0: 0.67 0.01 0.18 0.09 0.00 0.01

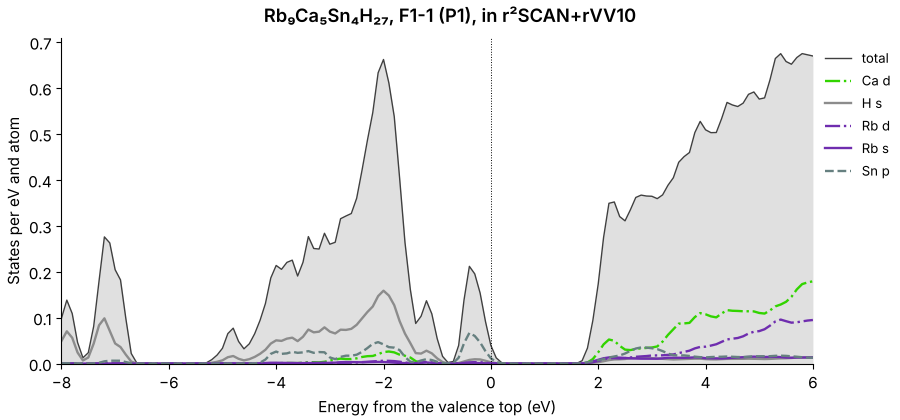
Density of states of F1-1, smeared by 0.1 eV. The gap on the k-mesh is 1.86 eV. The valence top has most weight on Sn p, and the conduction bottom on Sn p. No bands along a path were calculated for this cell of 45 atoms.

F1-2, an ordered state, assigned to no polymorph, has 45 atoms in the cell that was calculated.
Relaxed:
P1; a 6.465, b 9.265, c 17.024, α 98.7, β 98.6, γ 110.0
Rb 0.949 0.921 0.816
Rb 0.886 0.715 0.064
Rb 0.138 0.215 0.055
Rb 0.759 0.361 0.150
Rb 0.561 0.919 0.215
Rb 0.243 0.532 0.900
Rb 0.308 0.791 0.530
Rb 0.518 0.264 0.513
Rb 0.070 0.277 0.643
Ca 0.964 0.386 0.388
Ca 0.420 0.524 0.292
Ca 0.020 0.734 0.300
Ca 0.255 0.151 0.307
Ca 0.595 0.282 0.917
Sn 0.861 0.965 0.434
Sn 0.483 0.961 0.988
Sn 0.542 0.121 0.732
Sn 0.661 0.463 0.742
H 0.828 0.820 0.604
H 0.248 0.230 0.837
H 0.619 0.193 0.352
H 0.697 0.023 0.081
H 0.954 0.499 0.747
H 0.198 0.687 0.692
H 0.268 0.053 0.669
H 0.502 0.424 0.009
H 0.936 0.413 0.994
H 0.780 0.540 0.346
H 0.675 0.646 0.217
H 0.636 0.853 0.941
H 0.223 0.623 0.373
H 0.778 0.744 0.618
H 0.068 0.993 0.524
H 0.187 0.622 0.213
H 0.071 0.921 0.219
H 0.711 0.043 0.500
H 0.289 0.767 0.709
H 0.240 0.964 0.384
H 0.028 0.286 0.268
H 0.649 0.082 0.642
H 0.388 0.288 0.215
H 0.006 0.457 0.525
H 0.025 0.159 0.421
H 0.331 0.383 0.394
H 0.716 0.504 0.853
Rb has 2 to 9 H at 2.70–3.37 Å (uncounted ones from 3.32); Ca has 4 to 7 H at 2.19–2.65 Å; Sn has 2 or 3 H at 1.78–1.82 Å; H–H contacts of 0.75 Å.
By those neighbours, the Rb polyhedra share corners, edges and faces with one another and form a three-dimensional network; the Ca polyhedra share corners, edges and faces with one another and form isolated groups and sheets; no two Sn share an anion. All the bonds between cations and anions together form isolated groups and a three-dimensional network.
Volume 20.55 Å³/atom. Energy +32.1 meV/atom above DFT's lowest, where the learned potential had +30.4 above its own lowest of these.
On the final k-mesh, 4×3×2, the largest force is 0.025 eV/Å.
The gap is 1.66 eV, and direct.
The valence top lies at k = (0.250, 0.333, 0.500) in the calculated cell's axes, and is 72% Sn p, 7% Ca d, 5% Rb d, 4% H s and 4% Rb p. Its inverse masses along x, y and z are 0.03, 0.66 and 0.05 per electron mass.
The conduction bottom lies at k = (0.250, 0.333, 0.500) in the calculated cell's axes, and is 28% Sn p, 16% Rb s, 14% Ca d, 13% H s and 9% Rb d. Its inverse masses along x, y and z are 0.18, 0.54 and 0.33 per electron mass.
The relaxation and the bands in r²SCAN+rVV10 took 13503 s on 60 CPU cores (Intel(R) Xeon(R) Processor).
In our DFT code, on that code's own k-mesh, r²SCAN without rVV10 gives a gap of 1.69 eV and the hybrid with 28.5% exact exchange 3.03 eV. That share is 1/ε∞, with ε∞ = 3.51 from r²SCAN's linear response for S2, since this one's own ε∞ wasn't calculated. Adding the shift gives 3.00 eV.

F1-SQS, a special quasirandom structure of polymorph F1, has 45 atoms in the cell that was calculated.
Relaxed:
P1; a 7.538, b 7.920, c 17.815, α 89.5, β 84.7, γ 68.5
Rb 0.992 0.946 0.182
Rb 0.169 0.107 0.933
Rb 0.165 0.584 0.036
Rb 0.833 0.648 0.834
Rb 0.587 0.186 0.754
Rb 0.426 0.346 0.240
Rb 0.047 0.250 0.521
Rb 0.443 0.645 0.440
Rb 0.888 0.824 0.385
Ca 0.728 0.750 0.593
Ca 0.130 0.760 0.650
Ca 0.679 0.510 0.069
Ca 0.647 0.028 0.014
Ca 0.497 0.814 0.219
Sn 0.346 0.625 0.836
Sn 0.090 0.180 0.730
Sn 0.580 0.201 0.539
Sn 0.893 0.468 0.230
H 0.097 0.076 0.352
H 0.406 0.635 0.146
H 0.551 0.994 0.507
H 0.945 0.973 0.029
H 0.809 0.647 0.155
H 0.130 0.424 0.367
H 0.263 0.789 0.303
H 0.901 0.461 0.974
H 0.597 0.019 0.895
H 0.432 0.722 0.601
H 0.124 0.773 0.883
H 0.539 0.320 0.043
H 0.368 0.337 0.496
H 0.012 0.164 0.357
H 0.976 0.111 0.659
H 0.303 0.432 0.879
H 0.198 0.939 0.750
H 0.719 0.206 0.451
H 0.202 0.414 0.395
H 0.292 0.159 0.665
H 0.813 0.853 0.696
H 0.640 0.979 0.272
H 0.230 0.585 0.757
H 0.790 0.595 0.486
H 0.986 0.851 0.541
H 0.004 0.541 0.628
H 0.814 0.328 0.169
Rb has 5 to 10 H at 2.69–3.26 Å (uncounted ones from 3.32); Ca has 3 to 7 H at 2.17–2.59 Å; Sn has 2 or 3 H at 1.78–1.92 Å; H–H contacts of 0.75–0.76 Å.
By those neighbours, the Rb polyhedra share corners, edges and faces with one another and form a three-dimensional network; the Ca polyhedra share corners, edges and faces with one another and form isolated groups and chains; no two Sn share an anion. All the bonds between cations and anions together form a three-dimensional network.
Volume 21.90 Å³/atom. Energy +118.9 meV/atom above DFT's lowest, where the learned potential had +112.5 above its own lowest of these.
On the final k-mesh, 4×3×2, the largest force is 0.027 eV/Å.
The gap is 0.63 eV, and direct.
The valence top lies at k = (0.000, 0.000, 0.500) in the calculated cell's axes, and is 26% Ca d, 20% Ca s, 18% Sn p, 12% H s and 8% Rb d. Its inverse masses along x, y and z are 0.12, 0.16 and 0.10 per electron mass.
The conduction bottom lies at k = (0.000, 0.000, 0.500) in the calculated cell's axes, and is 27% Sn p, 23% Ca d, 13% Rb d, 10% H s and 7% Sn d. Its inverse masses along x, y and z are 0.42, -0.14 and 0.05 per electron mass.
The relaxation and the bands in r²SCAN+rVV10 took 220.89 CPU core-hours.
In our DFT code, on that code's own k-mesh, r²SCAN without rVV10 gives a gap of 0.65 eV and the hybrid with 28.5% exact exchange 1.74 eV. That share is 1/ε∞, with ε∞ = 3.51 from r²SCAN's linear response for S2, since this one's own ε∞ wasn't calculated. Adding the shift gives 1.72 eV.

S10, an ordered state, has 45 atoms in the cell that was calculated.
Its relaxation, from the learned potential's structure, with the volume in Å³/atom, the pressure in GPa, the largest force in eV/Å and the energy in meV/atom above the last step's:
19.721 +0.21 0.173 +0.41
20.118 -0.08 0.174 +0.54
19.853 -0.10 0.225 +0.11
19.894 -0.22 0.747 +0.56
19.858 -0.08 0.128 +0.17
19.842 -0.03 0.386 +0.12
19.841 -0.03 0.185 +0.05
19.853 -0.04 0.050 +0.02
19.879 -0.09 0.067 +0.02
19.863 -0.06 0.022 0.00
Relaxed:
P1; a 5.948, b 9.157, c 17.682, α 102.3, β 90.6, γ 107.6
Rb 0.521 0.339 0.480
Rb 0.643 0.644 0.954
Rb 0.954 0.244 0.922
Rb 0.368 0.058 0.817
Rb 0.126 0.633 0.823
Rb 0.137 0.619 0.130
Rb 0.931 0.154 0.172
Rb 0.833 0.012 0.464
Rb 0.147 0.645 0.391
Ca 0.264 0.933 0.591
Ca 0.913 0.203 0.701
Ca 0.519 0.395 0.711
Ca 0.753 0.772 0.667
Ca 0.151 0.538 0.594
Sn 0.461 0.308 0.053
Sn 0.307 0.961 0.028
Sn 0.532 0.461 0.266
Sn 0.709 0.782 0.244
H 0.823 0.220 0.354
H 0.764 0.318 0.072
H 0.327 0.993 0.476
H 0.065 0.936 0.957
H 0.508 0.849 0.307
H 0.243 0.079 0.336
H 0.816 0.434 0.248
H 0.513 0.311 0.952
H 0.110 0.568 0.968
H 0.526 0.140 0.665
H 0.742 0.333 0.798
H 0.486 0.925 0.947
H 0.193 0.289 0.620
H 0.729 0.148 0.330
H 0.883 0.437 0.671
H 0.228 0.324 0.788
H 0.638 0.655 0.777
H 0.041 0.379 0.474
H 0.285 0.155 0.323
H 0.509 0.536 0.625
H 0.163 0.786 0.689
H 0.623 0.525 0.370
H 0.819 0.002 0.766
H 0.453 0.754 0.569
H 0.957 0.696 0.552
H 0.929 0.984 0.618
H 0.937 0.845 0.322
Rb has 3 to 10 H at 2.75–3.42 Å (uncounted ones from 3.36); Ca has 6 or 7 H at 2.17–2.50 Å; Sn has 2 H at 1.79–1.83 Å; H–H contacts of 0.75 Å.
By those neighbours, the Rb polyhedra share corners, edges and faces with one another and form sheets; the Ca polyhedra share corners, edges and faces with one another and form sheets; no two Sn share an anion. All the bonds between cations and anions together form a three-dimensional network.

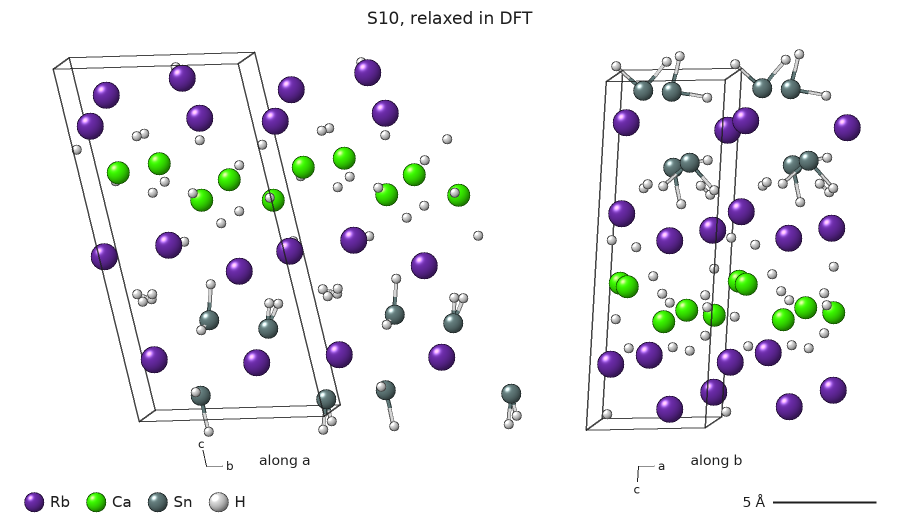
S10, relaxed in DFT, seen along a (left) and along b (right), with its conventional cell outlined. The bonds of Rb and Ca are left out.

Volume 19.86 Å³/atom. Energy +1.2 meV/atom above DFT's lowest, where the learned potential had +0.8 above its own lowest of these.
On the final k-mesh, 4×3×2, the largest force is 0.020 eV/Å.
The gap is 1.92 eV, and direct to within 0.005 eV.
The valence top lies at k = (0.000, 0.000, 0.000) in the calculated cell's axes, and is 61% Sn p, 20% H s, 8% Sn s and 4% Rb d. Its inverse masses along x, y and z are 0.18, 0.98 and 0.07 per electron mass.
The conduction bottom lies at k = (0.000, 0.000, 0.500) in the calculated cell's axes, and is 33% Sn p, 20% Rb s, 13% Rb d, 9% Sn d and 8% H s. Its inverse masses along x, y and z are 2.62, 0.39 and 0.40 per electron mass.
The relaxation and the bands in r²SCAN+rVV10 took 110.9 CPU core-hours.
In our DFT code, on that code's own k-mesh, r²SCAN without rVV10 gives a gap of 1.99 eV and the hybrid with 28.5% exact exchange 3.35 eV. That share is 1/ε∞, with ε∞ = 3.51 from r²SCAN's linear response for S2, since this one's own ε∞ wasn't calculated. Adding the shift gives 3.29 eV.
The bands nearest the valence top, in eV from it:
Γ: -1.77 -1.68 -1.59 -1.39 -1.33 -1.01 -0.47 0.00 1.95 2.31 2.45 2.59 2.71 2.85 3.03 3.06
X: -1.62 -1.59 -1.55 -1.31 -1.24 -1.11 -0.46 -0.14 2.14 2.25 2.46 2.66 2.82 2.91 3.03 3.14
Y: -1.77 -1.69 -1.58 -1.39 -1.32 -1.02 -0.47 0.00 1.92 2.35 2.46 2.60 2.73 2.86 3.01 3.05
Z: -1.68 -1.58 -1.53 -1.46 -1.36 -1.08 -0.44 -0.28 2.02 2.28 2.43 2.46 2.57 2.83 2.95 3.01
R_2: -1.62 -1.60 -1.54 -1.35 -1.26 -0.92 -0.41 -0.23 2.18 2.33 2.43 2.58 2.75 2.96 3.01 3.08
T_2: -1.67 -1.58 -1.53 -1.46 -1.36 -1.08 -0.44 -0.27 2.04 2.29 2.39 2.46 2.53 2.83 2.95 3.00
U_2: -1.61 -1.60 -1.55 -1.36 -1.25 -0.92 -0.42 -0.23 2.23 2.29 2.44 2.57 2.84 2.87 2.94 3.08
V_2: -1.63 -1.58 -1.57 -1.31 -1.24 -1.10 -0.45 -0.14 2.12 2.24 2.48 2.59 2.79 2.91 3.14 3.20
0.2 of the way from Γ to X: -1.76 -1.67 -1.60 -1.39 -1.32 -1.03 -0.47 -0.01 2.06 2.33 2.46 2.63 2.73 2.90 2.96 3.00
0.4 of the way from Γ to X: -1.73 -1.67 -1.61 -1.37 -1.30 -1.08 -0.48 -0.04 2.27 2.39 2.48 2.64 2.76 2.81 2.96 3.08
0.6 of the way from Γ to X: -1.71 -1.64 -1.59 -1.35 -1.26 -1.12 -0.47 -0.08 2.28 2.37 2.49 2.64 2.75 2.92 2.98 3.21
0.8 of the way from Γ to X: -1.65 -1.60 -1.57 -1.32 -1.24 -1.12 -0.46 -0.12 2.19 2.28 2.46 2.71 2.76 2.90 3.06 3.18
0.2 of the way from Y to Γ: -1.77 -1.69 -1.58 -1.39 -1.32 -1.02 -0.47 0.00 1.93 2.34 2.46 2.60 2.72 2.86 3.01 3.05
0.4 of the way from Y to Γ: -1.77 -1.69 -1.58 -1.39 -1.33 -1.02 -0.47 0.00 1.93 2.33 2.46 2.60 2.72 2.86 3.02 3.05
0.6 of the way from Y to Γ: -1.77 -1.69 -1.58 -1.39 -1.33 -1.01 -0.47 0.00 1.94 2.32 2.45 2.60 2.71 2.86 3.02 3.06
0.8 of the way from Y to Γ: -1.77 -1.68 -1.58 -1.39 -1.33 -1.01 -0.47 0.00 1.95 2.31 2.45 2.59 2.71 2.86 3.03 3.06
0.2 of the way from Γ to Z: -1.77 -1.67 -1.58 -1.40 -1.33 -1.02 -0.47 -0.02 1.95 2.31 2.44 2.57 2.69 2.88 3.02 3.05
0.4 of the way from Γ to Z: -1.75 -1.63 -1.57 -1.43 -1.33 -1.04 -0.48 -0.07 1.97 2.32 2.42 2.52 2.67 2.89 3.00 3.02
0.6 of the way from Γ to Z: -1.72 -1.60 -1.54 -1.47 -1.34 -1.06 -0.47 -0.15 1.99 2.31 2.40 2.49 2.64 2.87 2.98 3.01
0.8 of the way from Γ to Z: -1.69 -1.58 -1.52 -1.48 -1.35 -1.07 -0.46 -0.23 2.02 2.29 2.41 2.47 2.59 2.84 2.96 3.01
0.2 of the way from R_2 to Γ: -1.64 -1.61 -1.56 -1.35 -1.25 -0.95 -0.43 -0.20 2.23 2.34 2.40 2.64 2.75 2.93 3.02 3.10
0.4 of the way from R_2 to Γ: -1.70 -1.63 -1.61 -1.34 -1.25 -1.02 -0.45 -0.14 2.27 2.36 2.47 2.65 2.73 2.90 3.00 3.16
0.6 of the way from R_2 to Γ: -1.75 -1.67 -1.62 -1.35 -1.27 -1.04 -0.47 -0.07 2.24 2.37 2.44 2.67 2.77 2.91 2.95 3.05
0.8 of the way from R_2 to Γ: -1.76 -1.68 -1.60 -1.38 -1.31 -1.02 -0.47 -0.02 2.05 2.31 2.45 2.67 2.75 2.86 2.97 3.00
0.2 of the way from Γ to T_2: -1.77 -1.67 -1.58 -1.40 -1.33 -1.02 -0.47 -0.02 1.95 2.31 2.44 2.59 2.67 2.88 3.02 3.04
0.4 of the way from Γ to T_2: -1.75 -1.63 -1.57 -1.43 -1.34 -1.04 -0.47 -0.07 1.97 2.31 2.42 2.56 2.63 2.92 2.97 3.01
0.6 of the way from Γ to T_2: -1.71 -1.60 -1.54 -1.46 -1.34 -1.06 -0.47 -0.15 2.00 2.31 2.40 2.51 2.59 2.89 2.95 3.00
0.8 of the way from Γ to T_2: -1.68 -1.58 -1.51 -1.48 -1.35 -1.07 -0.46 -0.23 2.02 2.30 2.40 2.47 2.55 2.85 2.95 3.00
0.2 of the way from U_2 to Γ: -1.64 -1.61 -1.57 -1.35 -1.25 -0.95 -0.43 -0.20 2.23 2.33 2.44 2.62 2.81 2.86 2.99 3.07
0.4 of the way from U_2 to Γ: -1.70 -1.63 -1.61 -1.34 -1.24 -1.01 -0.45 -0.13 2.25 2.39 2.48 2.63 2.77 2.89 2.98 3.14
0.6 of the way from U_2 to Γ: -1.75 -1.66 -1.62 -1.36 -1.27 -1.04 -0.47 -0.07 2.24 2.37 2.44 2.66 2.77 2.91 2.96 3.04
0.8 of the way from U_2 to Γ: -1.77 -1.68 -1.60 -1.38 -1.31 -1.02 -0.47 -0.02 2.05 2.31 2.45 2.65 2.75 2.85 2.97 3.02
0.2 of the way from Γ to V_2: -1.76 -1.67 -1.60 -1.39 -1.32 -1.03 -0.47 -0.01 2.06 2.33 2.46 2.63 2.72 2.90 2.96 3.00
0.4 of the way from Γ to V_2: -1.74 -1.66 -1.61 -1.37 -1.30 -1.07 -0.48 -0.04 2.27 2.40 2.47 2.64 2.74 2.80 2.97 3.08
0.6 of the way from Γ to V_2: -1.71 -1.63 -1.60 -1.34 -1.27 -1.11 -0.47 -0.08 2.26 2.40 2.46 2.60 2.77 2.92 2.97 3.18
0.8 of the way from Γ to V_2: -1.65 -1.59 -1.58 -1.32 -1.24 -1.11 -0.46 -0.12 2.16 2.29 2.46 2.61 2.80 2.92 3.07 3.20
The density of states per eV and atom, smeared by 0.1 eV, against the energy in eV from the valence top. An orbital's share counts only what lies in the atoms' spheres. Energies with no states are left out. Columns: total, H s, Ca d, Rb d, Sn s, Sn p.
-8.0: 0.03 0.01 0.00 0.00 0.00 0.00
-7.8: 0.11 0.05 0.00 0.00 0.01 0.00
-7.6: 0.08 0.04 0.00 0.00 0.00 0.00
-7.4: 0.03 0.02 0.00 0.00 0.00 0.00
-7.2: 0.15 0.06 0.00 0.00 0.02 0.00
-7.0: 0.25 0.08 0.00 0.00 0.05 0.01
-6.8: 0.14 0.03 0.00 0.00 0.03 0.00
-6.6: 0.10 0.02 0.00 0.00 0.02 0.00
-5.0: 0.01 0.00 0.00 0.00 0.00 0.00
-4.8: 0.04 0.01 0.00 0.00 0.00 0.00
-4.6: 0.08 0.02 0.00 0.00 0.00 0.00
-4.4: 0.03 0.01 0.00 0.00 0.00 0.00
-4.2: 0.07 0.01 0.00 0.00 0.00 0.00
-4.0: 0.14 0.03 0.00 0.00 0.00 0.01
-3.8: 0.25 0.06 0.00 0.00 0.00 0.03
-3.6: 0.29 0.07 0.00 0.00 0.00 0.03
-3.4: 0.26 0.07 0.00 0.00 0.00 0.04
-3.2: 0.31 0.08 0.00 0.00 0.00 0.03
-3.0: 0.13 0.03 0.00 0.00 0.00 0.01
-2.8: 0.24 0.06 0.01 0.00 0.00 0.01
-2.6: 0.37 0.09 0.01 0.00 0.01 0.03
-2.4: 0.42 0.09 0.01 0.00 0.01 0.04
-2.2: 0.35 0.09 0.01 0.00 0.00 0.01
-2.0: 0.36 0.09 0.02 0.00 0.00 0.00
-1.8: 0.54 0.14 0.03 0.01 0.00 0.01
-1.6: 0.52 0.13 0.02 0.01 0.01 0.03
-1.4: 0.34 0.08 0.02 0.00 0.01 0.02
-1.2: 0.21 0.04 0.00 0.00 0.01 0.02
-1.0: 0.15 0.02 0.00 0.00 0.01 0.02
-0.8: 0.02 0.00 0.00 0.00 0.00 0.00
-0.6: 0.07 0.00 0.00 0.00 0.00 0.02
-0.4: 0.17 0.00 0.00 0.00 0.00 0.06
-0.2: 0.14 0.01 0.00 0.00 0.00 0.04
0.0: 0.07 0.01 0.00 0.00 0.00 0.02
1.8: 0.01 0.00 0.00 0.00 0.00 0.00
2.0: 0.06 0.00 0.00 0.00 0.00 0.00
2.2: 0.19 0.00 0.03 0.01 0.00 0.01
2.4: 0.37 0.01 0.05 0.01 0.00 0.02
2.6: 0.36 0.01 0.04 0.01 0.01 0.02
2.8: 0.32 0.01 0.03 0.01 0.01 0.02
3.0: 0.34 0.01 0.03 0.01 0.00 0.03
3.2: 0.34 0.01 0.03 0.02 0.01 0.03
3.4: 0.36 0.01 0.05 0.02 0.01 0.03
3.6: 0.48 0.01 0.08 0.03 0.01 0.03
3.8: 0.46 0.01 0.09 0.03 0.01 0.02
4.0: 0.50 0.01 0.10 0.03 0.01 0.01
4.2: 0.52 0.01 0.11 0.04 0.00 0.01
4.4: 0.55 0.01 0.11 0.05 0.00 0.02
4.6: 0.53 0.01 0.11 0.05 0.00 0.01
4.8: 0.55 0.01 0.11 0.06 0.00 0.01
5.0: 0.61 0.01 0.11 0.07 0.00 0.02
5.2: 0.60 0.01 0.11 0.08 0.00 0.02
5.4: 0.60 0.01 0.11 0.08 0.00 0.02
5.6: 0.67 0.01 0.13 0.10 0.00 0.02
5.8: 0.68 0.01 0.15 0.10 0.00 0.02
6.0: 0.70 0.01 0.17 0.10 0.00 0.01
6.2: 0.70 0.01 0.18 0.11 0.00 0.01
6.4: 0.69 0.02 0.17 0.11 0.00 0.01
6.6: 0.70 0.02 0.16 0.12 0.00 0.02
6.8: 0.67 0.02 0.15 0.12 0.00 0.02
7.0: 0.67 0.02 0.14 0.12 0.00 0.02
7.2: 0.72 0.02 0.16 0.14 0.00 0.02
7.4: 0.69 0.02 0.14 0.14 0.00 0.02
7.6: 0.71 0.02 0.14 0.15 0.00 0.02
7.8: 0.64 0.02 0.12 0.14 0.00 0.02
8.0: 0.70 0.03 0.12 0.16 0.00 0.02
8.2: 0.67 0.03 0.11 0.16 0.00 0.02
8.4: 0.69 0.03 0.11 0.17 0.00 0.02
8.6: 0.67 0.03 0.09 0.17 0.00 0.02
8.8: 0.69 0.03 0.09 0.18 0.00 0.02
9.0: 0.64 0.03 0.08 0.18 0.00 0.02
9.2: 0.62 0.03 0.07 0.17 0.00 0.02

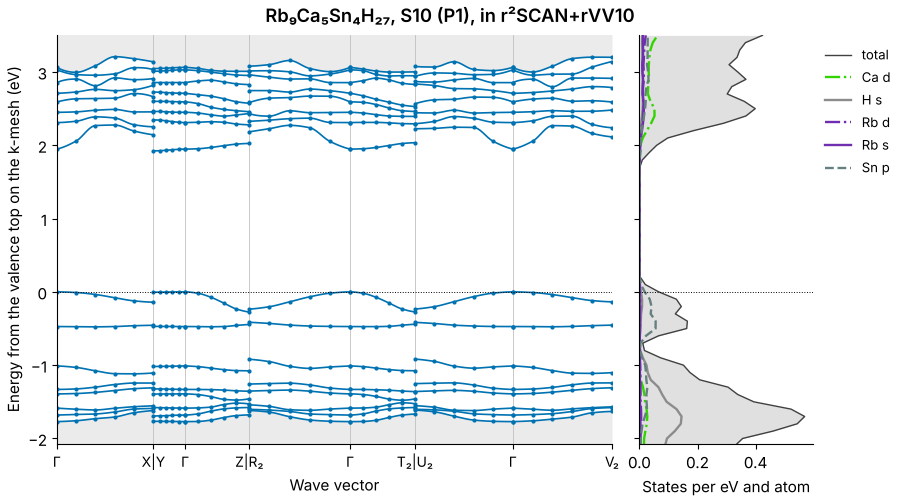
Bands and density of states of S10, in its cell of 45 atoms. The gap is 1.92 eV and direct to within 0.005 eV. The valence top lies at Γ with most weight on Sn p, and the conduction bottom at k = (0.00, 0.00, 0.50) in the calculated cell's axes with most on Sn p. Dots are calculated levels and lines join them in order of energy; only 16 bands round the valence top were kept, and any others lie in the grey areas.

S103, an ordered state, has 45 atoms in the cell that was calculated.
Relaxed:
P1; a 5.974, b 9.308, c 17.428, α 79.2, β 89.7, γ 71.3
Rb 0.692 0.675 0.481
Rb 0.868 0.339 0.968
Rb 0.167 0.753 0.926
Rb 0.573 0.945 0.817
Rb 0.345 0.369 0.823
Rb 0.331 0.385 0.131
Rb 0.117 0.850 0.177
Rb 0.007 0.083 0.457
Rb 0.375 0.356 0.388
Ca 0.540 0.062 0.592
Ca 0.164 0.809 0.700
Ca 0.773 0.590 0.721
Ca 0.887 0.236 0.673
Ca 0.293 0.445 0.596
Sn 0.705 0.697 0.061
Sn 0.554 0.037 0.014
Sn 0.817 0.533 0.276
Sn 0.911 0.232 0.232
H 0.230 0.796 0.370
H 0.418 0.674 0.076
H 0.532 0.016 0.472
H 0.312 0.061 0.945
H 0.184 0.154 0.291
H 0.538 0.972 0.244
H 0.503 0.578 0.260
H 0.681 0.687 0.959
H 0.299 0.435 0.972
H 0.511 0.841 0.660
H 0.452 0.667 0.792
H 0.353 0.082 0.089
H 0.024 0.674 0.629
H 0.253 0.866 0.347
H 0.593 0.502 0.640
H 0.965 0.699 0.789
H 0.816 0.348 0.794
H 0.218 0.594 0.475
H 0.601 0.887 0.249
H 0.065 0.402 0.687
H 0.524 0.199 0.689
H 0.799 0.450 0.380
H 0.084 0.007 0.765
H 0.169 0.243 0.570
H 0.627 0.284 0.548
H 0.925 0.014 0.619
H 0.755 0.154 0.308
Rb has 3 to 10 H at 2.73–3.51 Å (uncounted ones from 3.47); Ca has 6 to 8 H at 2.16–2.56 Å; Sn has 2 H at 1.78–1.84 Å; H–H contacts of 0.75 Å.
By those neighbours, the Rb polyhedra share corners, edges and faces with one another and form sheets; the Ca polyhedra share corners, edges and faces with one another and form sheets; no two Sn share an anion. All the bonds between cations and anions together form a three-dimensional network.
Volume 20.01 Å³/atom. Energy +4.5 meV/atom above DFT's lowest, where the learned potential had +3.1 above its own lowest of these.
On the final k-mesh, 4×3×2, the largest force is 0.026 eV/Å.
The gap is 1.93 eV, and direct to within 0.005 eV.
The valence top lies at k = (0.000, 0.000, 0.000) in the calculated cell's axes, and is 63% Sn p, 21% H s, 6% Sn s and 4% Rb d. Its inverse masses along x, y and z are 0.41, 1.13 and 0.04 per electron mass.
The conduction bottom lies at k = (0.000, 0.000, 0.500) in the calculated cell's axes, and is 30% Sn p, 20% Rb s, 11% Rb d, 9% H s and 8% Sn d. Its inverse masses along x, y and z are 2.49, 1.16 and 0.50 per electron mass.
The relaxation and the bands in r²SCAN+rVV10 took 150.18 CPU core-hours.
In our DFT code, on that code's own k-mesh, r²SCAN without rVV10 gives a gap of 2.00 eV and the hybrid with 28.5% exact exchange 3.37 eV. That share is 1/ε∞, with ε∞ = 3.51 from r²SCAN's linear response for S2, since this one's own ε∞ wasn't calculated. Adding the shift gives 3.30 eV.

S12, an ordered state, has 45 atoms in the cell that was calculated.
Its relaxation, from the learned potential's structure, with the volume in Å³/atom, the pressure in GPa, the largest force in eV/Å and the energy in meV/atom above the last step's:
19.690 +0.21 0.181 +0.43
20.086 -0.03 0.189 +0.60
19.801 -0.07 0.046 +0.01
19.800 +0.05 0.037 0.00
19.878 -0.09 0.032 0.00
Relaxed:
P1; a 5.969, b 9.226, c 17.440, α 78.5, β 89.9, γ 72.2
Rb 0.357 0.321 0.521
Rb 0.202 0.644 0.038
Rb 0.896 0.240 0.072
Rb 0.480 0.057 0.176
Rb 0.718 0.627 0.174
Rb 0.720 0.606 0.866
Rb 0.918 0.159 0.814
Rb 0.079 0.927 0.536
Rb 0.715 0.654 0.609
Ca 0.594 0.962 0.402
Ca 0.926 0.200 0.295
Ca 0.320 0.389 0.286
Ca 0.113 0.778 0.327
Ca 0.706 0.564 0.406
Sn 0.395 0.297 0.939
Sn 0.548 0.952 0.967
Sn 0.325 0.473 0.722
Sn 0.145 0.775 0.764
H 0.003 0.206 0.627
H 0.093 0.310 0.918
H 0.537 0.986 0.526
H 0.780 0.933 0.039
H 0.340 0.848 0.699
H 0.522 0.035 0.728
H 0.051 0.431 0.738
H 0.335 0.309 0.040
H 0.738 0.561 0.027
H 0.308 0.134 0.323
H 0.096 0.334 0.197
H 0.360 0.922 0.047
H 0.620 0.235 0.378
H 0.093 0.134 0.650
H 0.953 0.427 0.332
H 0.615 0.322 0.208
H 0.204 0.648 0.219
H 0.801 0.406 0.523
H 0.484 0.121 0.729
H 0.365 0.538 0.369
H 0.702 0.792 0.307
H 0.232 0.556 0.617
H 0.023 0.002 0.226
H 0.404 0.776 0.425
H 0.901 0.719 0.445
H 0.945 0.981 0.378
H 0.907 0.854 0.689
Rb has 2 to 10 H at 2.74–3.38 Å (uncounted ones from 3.31); Ca has 6 or 7 H at 2.19–2.53 Å; Sn has 2 H at 1.80–1.84 Å; H–H contacts of 0.75 Å.
By those neighbours, the Rb polyhedra share corners, edges and faces with one another and form sheets; the Ca polyhedra share corners, edges and faces with one another and form sheets; no two Sn share an anion. All the bonds between cations and anions together form a three-dimensional network.

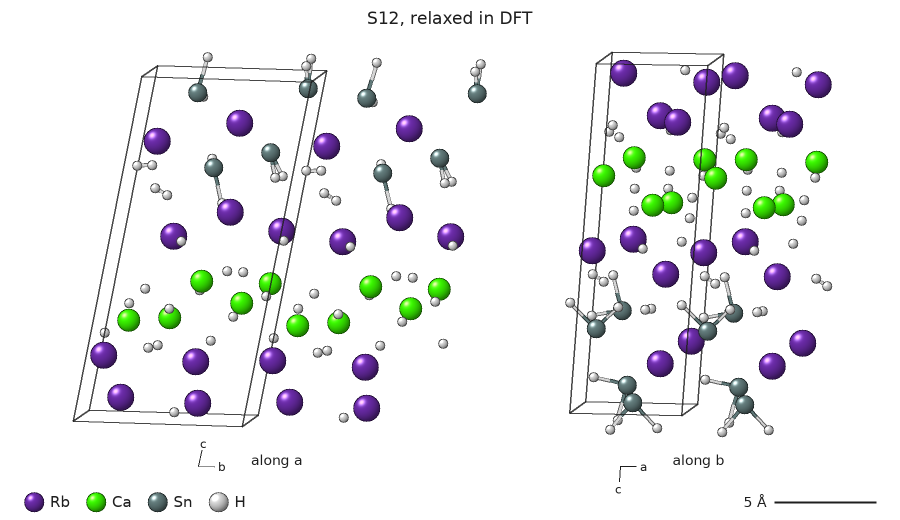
S12, relaxed in DFT, seen along a (left) and along b (right), with its conventional cell outlined. The bonds of Rb and Ca are left out.

Volume 19.88 Å³/atom. Energy +1.7 meV/atom above DFT's lowest, where the learned potential had +0.9 above its own lowest of these.
On the final k-mesh, 4×3×2, the largest force is 0.033 eV/Å.
The gap is 1.90 eV, and direct to within 0.005 eV.
The valence top lies at k = (0.000, 0.000, 0.000) in the calculated cell's axes, and is 62% Sn p, 19% H s, 8% Sn s and 4% Rb d. Its inverse masses along x, y and z are 0.26, 0.86 and 0.07 per electron mass.
The conduction bottom lies at k = (0.000, 0.000, 0.500) in the calculated cell's axes, and is 32% Sn p, 20% Rb s, 12% Rb d, 8% H s and 8% Sn d. Its inverse masses along x, y and z are 2.44, 0.81 and 0.42 per electron mass.
The relaxation and the bands in r²SCAN+rVV10 took 3475 s on 60 CPU cores (AMD EPYC).
In our DFT code, on that code's own k-mesh, r²SCAN without rVV10 gives a gap of 1.96 eV and the hybrid with 28.5% exact exchange 3.32 eV. That share is 1/ε∞, with ε∞ = 3.51 from r²SCAN's linear response for S2, since this one's own ε∞ wasn't calculated. Adding the shift gives 3.26 eV.
The density of states per eV and atom, smeared by 0.1 eV, against the energy in eV from the valence top. An orbital's share counts only what lies in the atoms' spheres. Energies with no states are left out. Columns: total, H s, Ca d, Rb d, Sn s, Sn p.
-8.0: 0.02 0.01 0.00 0.00 0.00 0.00
-7.8: 0.14 0.07 0.00 0.00 0.01 0.00
-7.6: 0.06 0.03 0.00 0.00 0.00 0.00
-7.4: 0.02 0.01 0.00 0.00 0.00 0.00
-7.2: 0.21 0.08 0.00 0.00 0.03 0.00
-7.0: 0.25 0.06 0.00 0.00 0.06 0.01
-6.8: 0.15 0.04 0.00 0.00 0.04 0.00
-6.6: 0.04 0.01 0.00 0.00 0.01 0.00
-5.0: 0.01 0.00 0.00 0.00 0.00 0.00
-4.8: 0.03 0.01 0.00 0.00 0.00 0.00
-4.6: 0.08 0.02 0.00 0.00 0.00 0.00
-4.4: 0.03 0.01 0.00 0.00 0.00 0.00
-4.2: 0.07 0.01 0.00 0.00 0.00 0.00
-4.0: 0.19 0.04 0.00 0.00 0.00 0.02
-3.8: 0.21 0.05 0.00 0.00 0.00 0.03
-3.6: 0.34 0.09 0.00 0.00 0.00 0.04
-3.4: 0.27 0.07 0.00 0.00 0.00 0.04
-3.2: 0.24 0.06 0.00 0.00 0.00 0.02
-3.0: 0.11 0.03 0.00 0.00 0.00 0.00
-2.8: 0.24 0.06 0.01 0.00 0.00 0.02
-2.6: 0.41 0.09 0.01 0.00 0.01 0.04
-2.4: 0.38 0.09 0.01 0.00 0.01 0.03
-2.2: 0.31 0.08 0.01 0.00 0.00 0.01
-2.0: 0.34 0.09 0.02 0.00 0.00 0.00
-1.8: 0.54 0.14 0.02 0.01 0.01 0.02
-1.6: 0.56 0.14 0.03 0.01 0.01 0.03
-1.4: 0.37 0.09 0.02 0.00 0.01 0.03
-1.2: 0.22 0.04 0.01 0.00 0.01 0.02
-1.0: 0.12 0.02 0.00 0.00 0.01 0.01
-0.8: 0.03 0.00 0.00 0.00 0.00 0.01
-0.6: 0.17 0.00 0.00 0.00 0.00 0.06
-0.4: 0.05 0.00 0.00 0.00 0.00 0.01
-0.2: 0.14 0.01 0.00 0.00 0.00 0.04
0.0: 0.06 0.00 0.00 0.00 0.00 0.02
1.8: 0.01 0.00 0.00 0.00 0.00 0.00
2.0: 0.05 0.00 0.00 0.00 0.00 0.00
2.2: 0.19 0.00 0.03 0.01 0.00 0.01
2.4: 0.40 0.01 0.05 0.01 0.00 0.02
2.6: 0.39 0.01 0.04 0.01 0.01 0.03
2.8: 0.31 0.01 0.03 0.01 0.00 0.02
3.0: 0.35 0.01 0.03 0.02 0.01 0.03
3.2: 0.36 0.01 0.03 0.02 0.01 0.03
3.4: 0.33 0.01 0.04 0.02 0.01 0.02
3.6: 0.46 0.01 0.08 0.03 0.01 0.02
3.8: 0.44 0.01 0.08 0.03 0.01 0.02
4.0: 0.48 0.01 0.10 0.03 0.00 0.01
4.2: 0.55 0.01 0.11 0.04 0.00 0.02
4.4: 0.56 0.01 0.11 0.05 0.00 0.02
4.6: 0.55 0.01 0.12 0.05 0.00 0.01
4.8: 0.60 0.01 0.12 0.06 0.00 0.02
5.0: 0.59 0.01 0.12 0.07 0.00 0.02
5.2: 0.61 0.01 0.11 0.08 0.00 0.02
5.4: 0.63 0.01 0.12 0.09 0.00 0.01
5.6: 0.67 0.01 0.13 0.10 0.00 0.01
5.8: 0.64 0.01 0.14 0.09 0.00 0.01
6.0: 0.67 0.01 0.17 0.09 0.00 0.01
6.2: 0.64 0.01 0.16 0.10 0.00 0.01

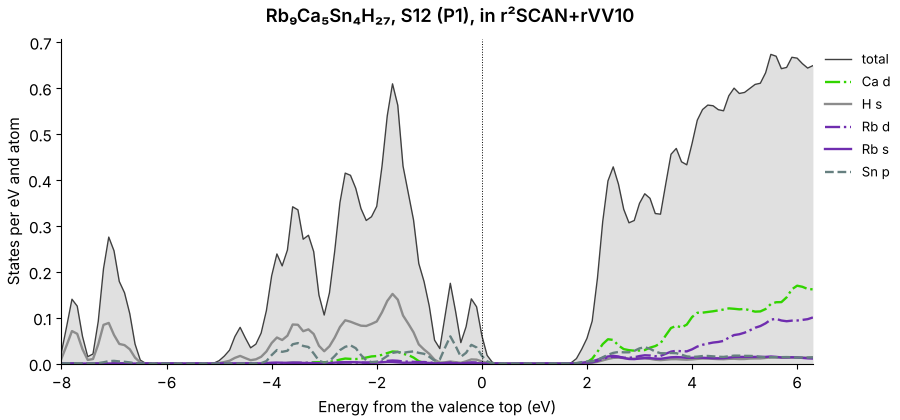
Density of states of S12, smeared by 0.1 eV. The gap on the k-mesh is 1.90 eV. The valence top has most weight on Sn p, and the conduction bottom on Sn p. No bands along a path were calculated for this cell of 45 atoms.

S186, an ordered state, has 45 atoms in the cell that was calculated.
Relaxed:
P1; a 5.972, b 9.082, c 18.090, α 77.2, β 81.0, γ 72.0
Rb 0.658 0.140 0.520
Rb 0.793 0.336 0.055
Rb 0.007 0.855 0.060
Rb 0.537 0.703 0.179
Rb 0.315 0.135 0.188
Rb 0.300 0.524 0.851
Rb 0.048 0.051 0.829
Rb 0.969 0.463 0.522
Rb 0.287 0.751 0.603
Ca 0.413 0.622 0.400
Ca 0.091 0.475 0.287
Ca 0.698 0.286 0.288
Ca 0.899 0.864 0.328
Ca 0.299 0.021 0.405
Sn 0.599 0.775 0.947
Sn 0.454 0.092 0.984
Sn 0.670 0.827 0.727
Sn 0.862 0.485 0.739
H 0.992 0.147 0.635
H 0.903 0.769 0.912
H 0.474 0.480 0.515
H 0.148 0.121 0.969
H 0.647 0.478 0.681
H 0.411 0.274 0.661
H 0.954 0.841 0.741
H 0.725 0.661 0.037
H 0.216 0.494 0.085
H 0.706 0.518 0.319
H 0.926 0.408 0.195
H 0.257 0.518 0.043
H 0.380 0.367 0.372
H 0.903 0.198 0.660
H 0.055 0.218 0.332
H 0.422 0.410 0.207
H 0.826 0.079 0.222
H 0.188 0.096 0.516
H 0.455 0.187 0.677
H 0.642 0.073 0.368
H 0.312 0.868 0.309
H 0.748 0.858 0.624
H 0.993 0.732 0.224
H 0.600 0.790 0.423
H 0.099 0.836 0.442
H 0.070 0.620 0.371
H 0.076 0.497 0.658
Rb has 4 to 10 H at 2.71–3.47 Å (uncounted ones from 3.42); Ca has 6 or 7 H at 2.16–2.54 Å; Sn has 1 or 2 H at 1.79–1.86 Å; H–H contacts of 0.75 Å.
By those neighbours, the Rb polyhedra share corners, edges and faces with one another and form sheets; the Ca polyhedra share corners, edges and faces with one another and form sheets; no two Sn share an anion. All the bonds between cations and anions together form a three-dimensional network.
Volume 20.13 Å³/atom. Energy +5.7 meV/atom above DFT's lowest, where the learned potential had +4.4 above its own lowest of these.
On the final k-mesh, 4×3×2, the largest force is 0.023 eV/Å.
The gap is 1.32 eV, and direct.
The valence top lies at k = (0.500, 0.000, 0.500) in the calculated cell's axes, and is 73% Sn p, 7% Rb d, 6% Rb p, 6% Rb s and 4% H s. Its inverse masses along x, y and z are 0.20, 0.12 and 0.02 per electron mass.
The conduction bottom lies at k = (0.500, 0.000, 0.500) in the calculated cell's axes, and is 55% Ca d, 17% Rb s, 12% Ca s, 6% Rb d and 3% Sn p. Its inverse masses along x, y and z are 0.98, 0.19 and 0.41 per electron mass.
The relaxation and the bands in r²SCAN+rVV10 took 122.2 CPU core-hours.
In our DFT code, on that code's own k-mesh, r²SCAN without rVV10 gives a gap of 1.40 eV and the hybrid with 28.5% exact exchange 2.69 eV. That share is 1/ε∞, with ε∞ = 3.51 from r²SCAN's linear response for S2, since this one's own ε∞ wasn't calculated. Adding the shift gives 2.61 eV.

S2, an ordered state, has 45 atoms in the cell that was calculated.
Its relaxation, from the learned potential's structure, with the volume in Å³/atom, the pressure in GPa, the largest force in eV/Å and the energy in meV/atom above the last step's:
19.265 +0.22 0.169 +0.48
19.652 -0.07 0.174 +0.60
19.380 -0.05 0.024 0.00
Relaxed:
P1; a 6.655, b 10.072, c 13.770, α 104.4, β 96.9, γ 98.5
Rb 0.017 0.189 0.867
Rb 0.813 0.355 0.154
Rb 0.256 0.536 0.713
Rb 0.049 0.163 0.500
Rb 0.404 0.025 0.998
Rb 0.568 0.394 0.439
Rb 0.362 0.507 0.153
Rb 0.471 0.949 0.591
Rb 0.858 0.779 0.074
Ca 0.633 0.053 0.264
Ca 0.765 0.779 0.361
Ca 0.271 0.865 0.313
Ca 0.141 0.157 0.225
Ca 0.120 0.572 0.397
Sn 0.967 0.804 0.650
Sn 0.700 0.330 0.700
Sn 0.701 0.828 0.807
Sn 0.582 0.412 0.902
H 0.036 0.662 0.240
H 0.200 0.396 0.287
H 0.272 0.949 0.170
H 0.889 0.234 0.329
H 0.199 0.462 0.512
H 0.663 0.488 0.670
H 0.595 0.245 0.925
H 0.844 0.472 0.969
H 0.137 0.226 0.072
H 0.761 0.775 0.544
H 0.029 0.989 0.655
H 0.376 0.711 0.005
H 0.796 0.054 0.130
H 0.482 0.216 0.210
H 0.348 0.108 0.358
H 0.438 0.250 0.643
H 0.023 0.616 0.885
H 0.925 0.912 0.904
H 0.783 0.555 0.346
H 0.623 0.970 0.409
H 0.423 0.700 0.379
H 0.638 0.998 0.807
H 0.370 0.758 0.056
H 0.042 0.683 0.871
H 0.552 0.802 0.225
H 0.951 0.950 0.294
H 0.103 0.818 0.437
Rb has 4 to 11 H at 2.63–3.28 Å (uncounted ones from 3.17); Ca has 6 to 8 H at 2.20–2.70 Å (uncounted ones from 2.79); Sn has 2 H at 1.78–1.82 Å; H–H contacts of 0.75–0.76 Å.
By those neighbours, the Rb polyhedra share corners, edges and faces with one another and form a three-dimensional network; the Ca polyhedra share corners, edges and faces with one another and form sheets; no two Sn share an anion. All the bonds between cations and anions together form a three-dimensional network.

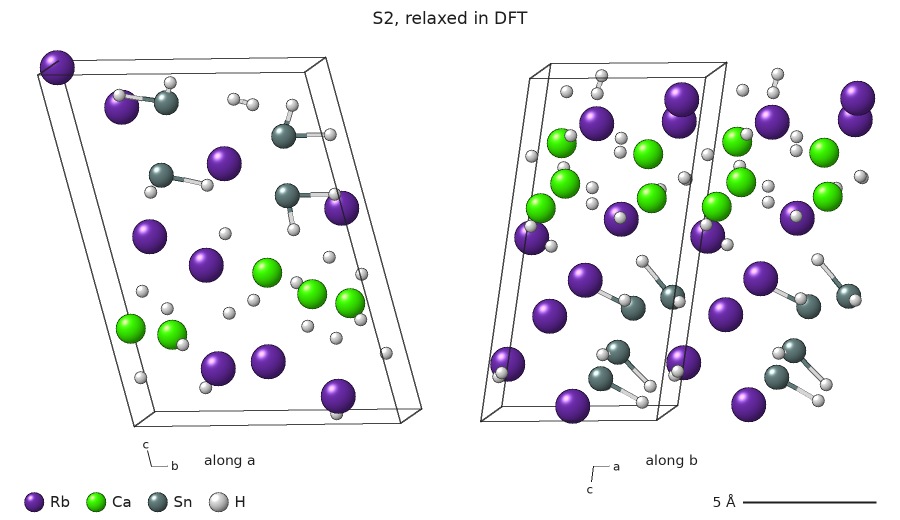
S2, relaxed in DFT, seen along a (left) and along b (right), with its conventional cell outlined. The bonds of Rb and Ca are left out.

Volume 19.38 Å³/atom. Energy 0.0 meV/atom above DFT's lowest, where the learned potential had +0.1 above its own lowest of these.
On the final k-mesh, 4×3×2, the largest force is 0.021 eV/Å.
The gap is 2.27 eV, and the smallest direct one 2.37 eV.
The valence top lies at k = (0.500, 0.333, 0.500) in the calculated cell's axes, and is 74% Sn p, 9% H s and 5% Sn s. Its inverse masses along x, y and z are 0.05, 0.03 and 0.29 per electron mass.
The conduction bottom lies at k = (0.000, 0.000, 0.500) in the calculated cell's axes, and is 25% Sn p, 20% Rb s, 14% Rb d, 11% H s and 10% Sn s. Its inverse masses along x, y and z are 1.57, 0.25 and 0.03 per electron mass.
The relaxation and the bands in r²SCAN+rVV10 took 108.97 CPU core-hours.
In our DFT code, on that code's own k-mesh, r²SCAN without rVV10 gives a gap of 2.33 eV and the hybrid with 28.5% exact exchange 3.70 eV. That share is 1/ε∞, with ε∞ = 3.51 from r²SCAN's linear response for this state. Adding the shift gives 3.63 eV.
The density of states per eV and atom, smeared by 0.1 eV, against the energy in eV from the valence top. An orbital's share counts only what lies in the atoms' spheres. Energies with no states are left out. Columns: total, H s, Ca d, Rb d, Sn s, Sn p.
-8.0: 0.17 0.02 0.00 0.00 0.05 0.00
-7.8: 0.05 0.02 0.00 0.00 0.01 0.00
-7.6: 0.17 0.08 0.00 0.00 0.01 0.00
-7.4: 0.02 0.01 0.00 0.00 0.00 0.00
-7.2: 0.14 0.07 0.00 0.00 0.01 0.00
-7.0: 0.19 0.06 0.00 0.00 0.03 0.00
-6.8: 0.16 0.03 0.00 0.00 0.04 0.00
-6.6: 0.16 0.03 0.00 0.00 0.04 0.00
-6.4: 0.01 0.00 0.00 0.00 0.00 0.00
-4.2: 0.04 0.01 0.00 0.00 0.00 0.00
-4.0: 0.10 0.02 0.00 0.00 0.00 0.00
-3.8: 0.10 0.02 0.00 0.00 0.00 0.01
-3.6: 0.20 0.05 0.00 0.00 0.00 0.03
-3.4: 0.23 0.06 0.00 0.00 0.00 0.02
-3.2: 0.28 0.07 0.00 0.00 0.00 0.04
-3.0: 0.30 0.08 0.00 0.00 0.00 0.04
-2.8: 0.15 0.04 0.00 0.00 0.00 0.01
-2.6: 0.12 0.03 0.00 0.00 0.00 0.00
-2.4: 0.14 0.03 0.00 0.00 0.00 0.01
-2.2: 0.38 0.07 0.01 0.00 0.01 0.04
-2.0: 0.57 0.13 0.02 0.00 0.01 0.05
-1.8: 0.43 0.10 0.01 0.00 0.01 0.03
-1.6: 0.29 0.07 0.01 0.00 0.00 0.02
-1.4: 0.41 0.10 0.02 0.00 0.00 0.01
-1.2: 0.46 0.12 0.02 0.01 0.01 0.02
-1.0: 0.44 0.11 0.02 0.01 0.01 0.02
-0.8: 0.31 0.08 0.02 0.01 0.00 0.01
-0.6: 0.16 0.04 0.01 0.00 0.00 0.00
-0.4: 0.12 0.01 0.00 0.00 0.00 0.04
-0.2: 0.15 0.01 0.00 0.00 0.00 0.05
0.0: 0.16 0.01 0.00 0.00 0.00 0.05
0.2: 0.01 0.00 0.00 0.00 0.00 0.00
2.2: 0.03 0.00 0.00 0.00 0.00 0.00
2.4: 0.08 0.00 0.00 0.00 0.00 0.01
2.6: 0.26 0.01 0.01 0.01 0.00 0.02
2.8: 0.32 0.01 0.01 0.01 0.01 0.03
3.0: 0.29 0.01 0.01 0.01 0.01 0.03
3.2: 0.27 0.01 0.02 0.01 0.01 0.02
3.4: 0.31 0.01 0.03 0.01 0.00 0.02
3.6: 0.36 0.01 0.04 0.02 0.01 0.02
3.8: 0.42 0.01 0.06 0.03 0.01 0.02
4.0: 0.44 0.01 0.08 0.03 0.00 0.02
4.2: 0.45 0.01 0.08 0.03 0.00 0.02
4.4: 0.46 0.01 0.08 0.03 0.01 0.02
4.6: 0.56 0.01 0.12 0.04 0.00 0.02
4.8: 0.60 0.01 0.15 0.05 0.00 0.01
5.0: 0.60 0.01 0.15 0.05 0.00 0.01
5.2: 0.58 0.01 0.13 0.06 0.00 0.01
5.4: 0.62 0.01 0.13 0.07 0.00 0.01
5.6: 0.60 0.01 0.14 0.07 0.00 0.01
5.8: 0.64 0.01 0.14 0.08 0.00 0.02
6.0: 0.61 0.01 0.12 0.08 0.00 0.02

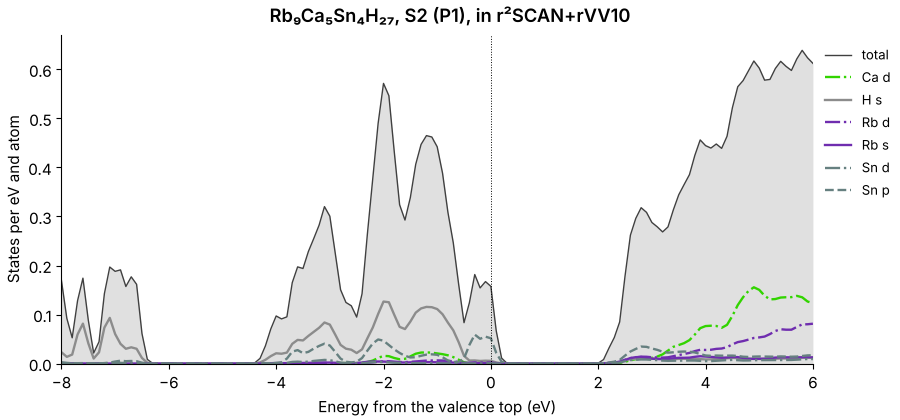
Density of states of S2, smeared by 0.1 eV. The gap on the k-mesh is 2.27 eV. The valence top has most weight on Sn p, and the conduction bottom on Sn p. No bands along a path were calculated for this cell of 45 atoms.

S23, an ordered state, has 45 atoms in the cell that was calculated.
Relaxed:
P1; a 5.947, b 9.277, c 17.416, α 101.0, β 90.1, γ 108.2
Rb 0.648 0.332 0.475
Rb 0.818 0.638 0.959
Rb 0.112 0.241 0.927
Rb 0.529 0.062 0.822
Rb 0.304 0.630 0.823
Rb 0.309 0.609 0.130
Rb 0.073 0.165 0.186
Rb 0.935 0.943 0.464
Rb 0.289 0.658 0.389
Ca 0.417 0.968 0.595
Ca 0.086 0.204 0.703
Ca 0.694 0.394 0.711
Ca 0.898 0.785 0.671
Ca 0.302 0.573 0.592
Sn 0.610 0.288 0.060
Sn 0.492 0.949 0.029
Sn 0.671 0.482 0.277
Sn 0.881 0.794 0.247
H 0.005 0.222 0.377
H 0.919 0.320 0.081
H 0.467 0.991 0.470
H 0.249 0.924 0.959
H 0.890 0.732 0.143
H 0.525 0.044 0.253
H 0.936 0.428 0.268
H 0.666 0.310 0.960
H 0.281 0.559 0.968
H 0.704 0.139 0.674
H 0.917 0.337 0.800
H 0.676 0.928 0.946
H 0.392 0.238 0.619
H 0.928 0.149 0.351
H 0.061 0.431 0.666
H 0.399 0.325 0.790
H 0.815 0.650 0.777
H 0.198 0.413 0.477
H 0.553 0.131 0.260
H 0.643 0.544 0.628
H 0.311 0.798 0.690
H 0.759 0.571 0.381
H 0.986 0.006 0.772
H 0.607 0.784 0.571
H 0.107 0.726 0.552
H 0.066 0.987 0.620
H 0.182 0.799 0.264
Rb has 5 to 9 H at 2.72–3.38 Å (uncounted ones from 3.31); Ca has 6 or 7 H at 2.19–2.52 Å; Sn has 2 H at 1.80–1.85 Å; H–H contacts of 0.75–0.76 Å.
By those neighbours, the Rb polyhedra share corners, edges and faces with one another and form sheets; the Ca polyhedra share corners, edges and faces with one another and form sheets; no two Sn share an anion. All the bonds between cations and anions together form a three-dimensional network.
Volume 19.87 Å³/atom. Energy +2.6 meV/atom above DFT's lowest, where the learned potential had +1.3 above its own lowest of these.
On the final k-mesh, 4×3×2, the largest force is 0.027 eV/Å.
The gap is 1.86 eV, and direct to within 0.005 eV.
The valence top lies at k = (0.000, 0.000, 0.000) in the calculated cell's axes, and is 64% Sn p, 20% H s, 5% Rb d and 4% Sn s. Its inverse masses along x, y and z are 0.25, 0.67 and 0.06 per electron mass.
The conduction bottom lies at k = (0.000, 0.000, 0.500) in the calculated cell's axes, and is 29% Sn p, 20% Rb s, 10% Rb d, 10% H s and 8% Sn d. Its inverse masses along x, y and z are 2.55, 1.10 and 0.44 per electron mass.
The relaxation and the bands in r²SCAN+rVV10 took 193.33 CPU core-hours.
In our DFT code, on that code's own k-mesh, r²SCAN without rVV10 gives a gap of 1.93 eV and the hybrid with 28.5% exact exchange 3.32 eV. That share is 1/ε∞, with ε∞ = 3.51 from r²SCAN's linear response for S2, since this one's own ε∞ wasn't calculated. Adding the shift gives 3.25 eV.

S250, an ordered state, has 45 atoms in the cell that was calculated.
Relaxed:
P1; a 6.054, b 9.264, c 17.460, α 81.0, β 89.4, γ 71.0
Rb 0.547 0.062 0.763
Rb 0.184 0.612 0.025
Rb 0.914 0.213 0.062
Rb 0.504 0.036 0.168
Rb 0.711 0.600 0.168
Rb 0.729 0.550 0.859
Rb 0.346 0.329 0.505
Rb 0.021 0.937 0.528
Rb 0.663 0.652 0.598
Ca 0.512 0.953 0.393
Ca 0.941 0.180 0.289
Ca 0.326 0.369 0.275
Ca 0.165 0.764 0.324
Ca 0.717 0.555 0.397
Sn 0.428 0.249 0.933
Sn 0.488 0.917 0.984
Sn 0.272 0.481 0.699
Sn 0.141 0.784 0.748
H 0.944 0.215 0.620
H 0.116 0.302 0.922
H 0.499 0.986 0.521
H 0.752 0.890 0.041
H 0.431 0.797 0.734
H 0.035 0.098 0.806
H 0.990 0.463 0.719
H 0.400 0.276 0.033
H 0.741 0.532 0.020
H 0.323 0.129 0.298
H 0.096 0.315 0.188
H 0.654 0.851 0.903
H 0.633 0.181 0.372
H 0.991 0.145 0.651
H 0.979 0.397 0.333
H 0.635 0.305 0.203
H 0.174 0.626 0.219
H 0.816 0.402 0.510
H 0.024 0.165 0.827
H 0.397 0.513 0.360
H 0.539 0.778 0.301
H 0.171 0.578 0.600
H 0.972 0.973 0.231
H 0.419 0.730 0.444
H 0.876 0.745 0.412
H 0.124 0.977 0.379
H 0.206 0.707 0.848
Rb has 5 to 8 H at 2.65–3.47 Å (uncounted ones from 3.30); Ca has 6 or 7 H at 2.17–2.53 Å; Sn has 2 H at 1.79–1.84 Å; H–H contacts of 0.75–0.76 Å.
By those neighbours, the Rb polyhedra share corners, edges and faces with one another and form sheets; the Ca polyhedra share corners, edges and faces with one another and form sheets; no two Sn share an anion. All the bonds between cations and anions together form a three-dimensional network.
Volume 20.31 Å³/atom. Energy +7.5 meV/atom above DFT's lowest, where the learned potential had +5.5 above its own lowest of these.
On the final k-mesh, 4×3×2, the largest force is 0.025 eV/Å.
The gap is 1.88 eV, and the smallest direct one 1.89 eV.
The valence top lies at k = (0.000, 0.000, 0.000) in the calculated cell's axes, and is 67% Sn p, 18% H s, 5% Sn s and 5% Rb d. Its inverse masses along x, y and z are 0.57, 1.19 and 0.02 per electron mass.
The conduction bottom lies at k = (0.500, 0.333, 0.000) in the calculated cell's axes, and is 57% Ca d, 15% Rb s, 10% Ca s and 5% Rb d. Its inverse masses along x, y and z are 0.77, 0.29 and -0.06 per electron mass.
The relaxation and the bands in r²SCAN+rVV10 took 73.78 CPU core-hours.
In our DFT code, on that code's own k-mesh, r²SCAN without rVV10 gives a gap of 1.93 eV and the hybrid with 28.5% exact exchange 3.28 eV. That share is 1/ε∞, with ε∞ = 3.51 from r²SCAN's linear response for S2, since this one's own ε∞ wasn't calculated. Adding the shift gives 3.23 eV.

S29, an ordered state, has 45 atoms in the cell that was calculated.
Relaxed:
P1; a 5.987, b 9.173, c 17.855, α 101.9, β 92.9, γ 108.6
Rb 0.050 0.212 0.195
Rb 0.818 0.669 0.963
Rb 0.098 0.269 0.934
Rb 0.502 0.089 0.827
Rb 0.283 0.660 0.833
Rb 0.352 0.661 0.135
Rb 0.639 0.394 0.490
Rb 0.950 0.055 0.477
Rb 0.259 0.674 0.410
Ca 0.380 0.958 0.602
Ca 0.039 0.230 0.712
Ca 0.650 0.421 0.722
Ca 0.881 0.800 0.679
Ca 0.267 0.562 0.607
Sn 0.619 0.330 0.065
Sn 0.519 0.986 0.029
Sn 0.657 0.537 0.289
Sn 0.958 0.845 0.268
H 0.672 0.150 0.355
H 0.934 0.373 0.086
H 0.291 0.814 0.700
H 0.679 0.963 0.946
H 0.731 0.620 0.393
H 0.237 0.812 0.278
H 0.522 0.172 0.233
H 0.655 0.345 0.967
H 0.279 0.592 0.975
H 0.649 0.166 0.677
H 0.882 0.361 0.809
H 0.256 0.950 0.964
H 0.308 0.317 0.631
H 0.576 0.103 0.374
H 0.005 0.461 0.681
H 0.367 0.352 0.798
H 0.788 0.682 0.787
H 0.143 0.405 0.487
H 0.492 0.088 0.210
H 0.627 0.564 0.638
H 0.053 0.010 0.630
H 0.880 0.444 0.292
H 0.950 0.029 0.776
H 0.564 0.778 0.580
H 0.066 0.716 0.565
H 0.434 0.020 0.488
H 0.934 0.787 0.163
Rb has 5 to 9 H at 2.72–3.37 Å (uncounted ones from 3.47); Ca has 6 or 7 H at 2.16–2.50 Å; Sn has 2 H at 1.80–1.84 Å; H–H contacts of 0.75 Å.
By those neighbours, the Rb polyhedra share corners, edges and faces with one another and form sheets; the Ca polyhedra share corners, edges and faces with one another and form sheets; no two Sn share an anion. All the bonds between cations and anions together form a three-dimensional network.
Volume 20.05 Å³/atom. Energy +3.2 meV/atom above DFT's lowest, where the learned potential had +1.4 above its own lowest of these.
On the final k-mesh, 4×3×2, the largest force is 0.030 eV/Å.
The gap is 1.91 eV, and direct to within 0.005 eV.
The valence top lies at k = (0.000, 0.000, 0.000) in the calculated cell's axes, and is 63% Sn p, 22% H s, 5% Rb d and 4% Sn s. Its inverse masses along x, y and z are 0.29, 1.01 and 0.05 per electron mass.
The conduction bottom lies at k = (0.000, 0.000, 0.500) in the calculated cell's axes, and is 28% Sn p, 18% Rb s, 12% Rb d, 11% H s and 9% Sn s. Its inverse masses along x, y and z are 2.45, 1.12 and 0.45 per electron mass.
The relaxation and the bands in r²SCAN+rVV10 took 91.77 CPU core-hours.
In our DFT code, on that code's own k-mesh, r²SCAN without rVV10 gives a gap of 1.98 eV and the hybrid with 28.5% exact exchange 3.37 eV. That share is 1/ε∞, with ε∞ = 3.51 from r²SCAN's linear response for S2, since this one's own ε∞ wasn't calculated. Adding the shift gives 3.30 eV.

S3, an ordered state, has 45 atoms in the cell that was calculated.
Its relaxation, from the learned potential's structure, with the volume in Å³/atom, the pressure in GPa, the largest force in eV/Å and the energy in meV/atom above the last step's:
19.726 +0.22 0.175 +0.50
20.123 -0.07 0.177 +0.60
19.854 -0.06 0.137 +0.09
19.918 -0.16 0.435 +0.31
19.904 -0.07 0.095 +0.10
19.884 -0.03 0.207 +0.04
19.865 -0.06 0.053 +0.02
19.856 -0.07 0.022 0.00
Relaxed:
P1; a 5.977, b 9.194, c 17.495, α 101.4, β 90.2, γ 108.1
Rb 0.632 0.313 0.478
Rb 0.805 0.630 0.965
Rb 0.101 0.229 0.931
Rb 0.515 0.046 0.821
Rb 0.278 0.612 0.826
Rb 0.282 0.602 0.137
Rb 0.070 0.127 0.177
Rb 0.924 0.943 0.467
Rb 0.275 0.637 0.391
Ca 0.396 0.948 0.597
Ca 0.066 0.187 0.706
Ca 0.673 0.377 0.714
Ca 0.880 0.765 0.673
Ca 0.284 0.550 0.594
Sn 0.595 0.282 0.064
Sn 0.485 0.939 0.018
Sn 0.660 0.455 0.276
Sn 0.889 0.776 0.259
H 0.963 0.203 0.372
H 0.902 0.306 0.083
H 0.451 0.976 0.475
H 0.258 0.916 0.943
H 0.641 0.829 0.299
H 0.551 0.011 0.229
H 0.928 0.405 0.264
H 0.648 0.290 0.962
H 0.251 0.551 0.975
H 0.685 0.122 0.675
H 0.896 0.321 0.803
H 0.263 0.887 0.085
H 0.368 0.223 0.623
H 0.871 0.133 0.348
H 0.039 0.415 0.669
H 0.379 0.309 0.793
H 0.789 0.636 0.781
H 0.089 0.704 0.555
H 0.569 0.095 0.229
H 0.179 0.385 0.480
H 0.625 0.525 0.631
H 0.747 0.539 0.381
H 0.965 0.989 0.775
H 0.588 0.763 0.574
H 0.290 0.779 0.692
H 0.048 0.969 0.624
H 0.784 0.760 0.160
Rb has 4 to 9 H at 2.75–3.50 Å (uncounted ones from 3.34); Ca has 6 or 7 H at 2.18–2.54 Å; Sn has 2 H at 1.79–1.85 Å; H–H contacts of 0.75 Å.
By those neighbours, the Rb polyhedra share corners, edges and faces with one another and form sheets; the Ca polyhedra share corners, edges and faces with one another and form sheets; no two Sn share an anion. All the bonds between cations and anions together form a three-dimensional network.

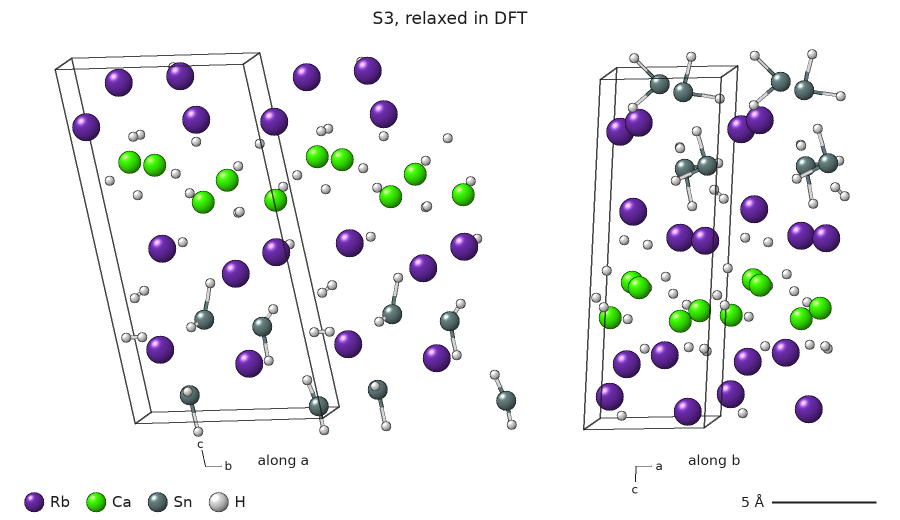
S3, relaxed in DFT, seen along a (left) and along b (right), with its conventional cell outlined. The bonds of Rb and Ca are left out.

Volume 19.86 Å³/atom. Energy +1.1 meV/atom above DFT's lowest, where the learned potential had +0.2 above its own lowest of these.
On the final k-mesh, 4×3×2, the largest force is 0.024 eV/Å.
The gap is 1.87 eV, and direct to within 0.005 eV.
The valence top lies at k = (0.000, 0.000, 0.000) in the calculated cell's axes, and is 66% Sn p, 18% H s, 6% Sn s and 5% Rb d. Its inverse masses along x, y and z are 0.54, 1.19 and 0.05 per electron mass.
The conduction bottom lies at k = (0.000, 0.000, 0.500) in the calculated cell's axes, and is 32% Sn p, 20% Rb s, 12% Rb d, 8% H s and 8% Sn d. Its inverse masses along x, y and z are 2.39, 0.64 and 0.39 per electron mass.
The relaxation and the bands in r²SCAN+rVV10 took 9926 s on 60 CPU cores (AMD EPYC).
In our DFT code, on that code's own k-mesh, r²SCAN without rVV10 gives a gap of 1.93 eV and the hybrid with 28.5% exact exchange 3.29 eV. That share is 1/ε∞, with ε∞ = 3.51 from r²SCAN's linear response for S2, since this one's own ε∞ wasn't calculated. Adding the shift gives 3.22 eV.
The density of states per eV and atom, smeared by 0.1 eV, against the energy in eV from the valence top. An orbital's share counts only what lies in the atoms' spheres. Energies with no states are left out. Columns: total, H s, Ca d, Rb d, Sn s, Sn p.
-8.0: 0.05 0.02 0.00 0.00 0.00 0.00
-7.8: 0.13 0.07 0.00 0.00 0.01 0.00
-7.6: 0.04 0.02 0.00 0.00 0.00 0.00
-7.4: 0.11 0.05 0.00 0.00 0.01 0.00
-7.2: 0.28 0.09 0.00 0.00 0.05 0.01
-7.0: 0.15 0.03 0.00 0.00 0.04 0.00
-6.8: 0.12 0.03 0.00 0.00 0.03 0.00
-6.6: 0.01 0.00 0.00 0.00 0.00 0.00
-5.0: 0.02 0.01 0.00 0.00 0.00 0.00
-4.8: 0.08 0.02 0.00 0.00 0.00 0.00
-4.6: 0.04 0.01 0.00 0.00 0.00 0.00
-4.4: 0.06 0.01 0.00 0.00 0.00 0.00
-4.2: 0.16 0.04 0.00 0.00 0.00 0.01
-4.0: 0.20 0.05 0.00 0.00 0.00 0.03
-3.8: 0.24 0.06 0.00 0.00 0.00 0.03
-3.6: 0.18 0.05 0.00 0.00 0.00 0.02
-3.4: 0.27 0.07 0.00 0.00 0.00 0.03
-3.2: 0.26 0.07 0.00 0.00 0.00 0.03
-3.0: 0.21 0.05 0.01 0.00 0.00 0.01
-2.8: 0.31 0.07 0.01 0.00 0.01 0.02
-2.6: 0.32 0.08 0.01 0.00 0.01 0.02
-2.4: 0.39 0.09 0.01 0.00 0.01 0.03
-2.2: 0.56 0.12 0.02 0.00 0.01 0.06
-2.0: 0.57 0.14 0.02 0.01 0.01 0.04
-1.8: 0.62 0.15 0.03 0.01 0.01 0.03
-1.6: 0.31 0.08 0.02 0.00 0.00 0.01
-1.4: 0.12 0.03 0.01 0.00 0.00 0.00
-1.2: 0.14 0.03 0.00 0.00 0.00 0.01
-1.0: 0.04 0.01 0.00 0.00 0.00 0.00
-0.6: 0.10 0.00 0.00 0.00 0.00 0.03
-0.4: 0.15 0.01 0.00 0.00 0.00 0.05
-0.2: 0.15 0.01 0.00 0.00 0.00 0.04
0.0: 0.04 0.00 0.00 0.00 0.00 0.01
1.8: 0.03 0.00 0.00 0.00 0.00 0.00
2.0: 0.15 0.00 0.02 0.00 0.00 0.01
2.2: 0.33 0.01 0.05 0.01 0.00 0.01
2.4: 0.35 0.01 0.04 0.01 0.00 0.02
2.6: 0.32 0.01 0.03 0.01 0.00 0.03
2.8: 0.36 0.01 0.03 0.02 0.00 0.04
3.0: 0.38 0.01 0.03 0.02 0.01 0.04
3.2: 0.35 0.01 0.04 0.02 0.01 0.03
3.4: 0.40 0.01 0.07 0.02 0.01 0.02
3.6: 0.46 0.01 0.09 0.03 0.01 0.02
3.8: 0.47 0.01 0.10 0.03 0.01 0.02
4.0: 0.49 0.01 0.11 0.03 0.00 0.01
4.2: 0.54 0.01 0.11 0.04 0.00 0.02
4.4: 0.57 0.01 0.12 0.05 0.00 0.02
4.6: 0.57 0.01 0.12 0.06 0.00 0.02
4.8: 0.58 0.01 0.12 0.06 0.00 0.01
5.0: 0.59 0.01 0.11 0.08 0.00 0.01
5.2: 0.64 0.01 0.12 0.09 0.00 0.02
5.4: 0.67 0.01 0.13 0.10 0.00 0.01
5.6: 0.64 0.01 0.14 0.09 0.00 0.02
5.8: 0.67 0.01 0.17 0.09 0.00 0.01
6.0: 0.68 0.01 0.17 0.10 0.00 0.01

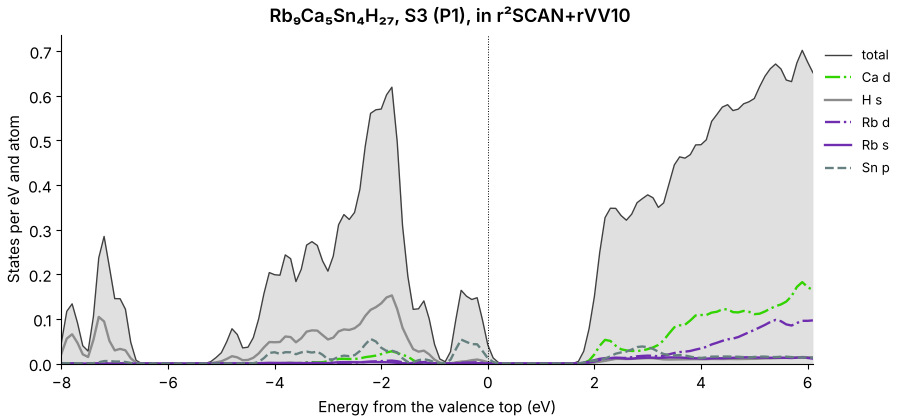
Density of states of S3, smeared by 0.1 eV. The gap on the k-mesh is 1.87 eV. The valence top has most weight on Sn p, and the conduction bottom on Sn p. No bands along a path were calculated for this cell of 45 atoms.

S314, an ordered state, has 45 atoms in the cell that was calculated.
Relaxed:
P1; a 6.047, b 9.041, c 18.002, α 98.0, β 99.0, γ 108.6
Rb 0.811 0.139 0.483
Rb 0.131 0.303 0.947
Rb 0.900 0.792 0.941
Rb 0.293 0.723 0.824
Rb 0.504 0.151 0.820
Rb 0.852 0.510 0.151
Rb 0.112 0.037 0.169
Rb 0.494 0.461 0.478
Rb 0.103 0.755 0.400
Ca 0.177 0.649 0.600
Ca 0.634 0.483 0.715
Ca 0.028 0.298 0.717
Ca 0.754 0.881 0.674
Ca 0.290 0.052 0.601
Sn 0.453 0.750 0.054
Sn 0.552 0.072 0.018
Sn 0.598 0.820 0.277
Sn 0.391 0.474 0.261
H 0.389 0.144 0.368
H 0.199 0.753 0.094
H 0.004 0.484 0.489
H 0.687 0.021 0.938
H 0.651 0.474 0.325
H 0.757 0.240 0.245
H 0.309 0.841 0.261
H 0.237 0.635 0.964
H 0.702 0.418 0.962
H 0.983 0.518 0.678
H 0.890 0.429 0.810
H 0.740 0.450 0.928
H 0.283 0.327 0.633
H 0.455 0.191 0.341
H 0.633 0.220 0.676
H 0.385 0.430 0.798
H 0.963 0.093 0.781
H 0.289 0.104 0.484
H 0.730 0.201 0.203
H 0.962 0.081 0.630
H 0.370 0.887 0.695
H 0.612 0.849 0.381
H 0.792 0.745 0.775
H 0.966 0.808 0.579
H 0.445 0.855 0.560
H 0.531 0.626 0.632
H 0.230 0.477 0.337
Rb has 5 to 10 H at 2.76–3.56 Å (uncounted ones from 3.40); Ca has 6 or 7 H at 2.17–2.49 Å; Sn has 1 or 2 H at 1.80–1.85 Å; H–H contacts of 0.75–0.76 Å.
By those neighbours, the Rb polyhedra share corners, edges and faces with one another and form sheets; the Ca polyhedra share corners, edges and faces with one another and form sheets; no two Sn share an anion. All the bonds between cations and anions together form a three-dimensional network.
Volume 20.05 Å³/atom. Energy +6.4 meV/atom above DFT's lowest, where the learned potential had +6.5 above its own lowest of these.
On the final k-mesh, 4×3×2, the largest force is 0.023 eV/Å.
The gap is 1.17 eV, and direct to within 0.005 eV.
The valence top lies at k = (0.000, 0.000, 0.000) in the calculated cell's axes, and is 73% Sn p, 10% Rb d, 5% H s, 4% Rb p and 3% Rb s. Its inverse masses along x, y and z are 0.80, 0.12 and 0.01 per electron mass.
The conduction bottom lies at k = (0.000, 0.000, 0.500) in the calculated cell's axes, and is 25% Sn p, 24% Rb s, 14% Ca d, 10% Rb d and 7% Sn d. Its inverse masses along x, y and z are 2.21, 0.60 and 0.19 per electron mass.
The relaxation and the bands in r²SCAN+rVV10 took 224.65 CPU core-hours.
In our DFT code, on that code's own k-mesh, r²SCAN without rVV10 gives a gap of 1.20 eV and the hybrid with 28.5% exact exchange 2.48 eV. That share is 1/ε∞, with ε∞ = 3.51 from r²SCAN's linear response for S2, since this one's own ε∞ wasn't calculated. Adding the shift gives 2.44 eV.

S4, an ordered state, has 45 atoms in the cell that was calculated.
Its relaxation, from the learned potential's structure, with the volume in Å³/atom, the pressure in GPa, the largest force in eV/Å and the energy in meV/atom above the last step's:
19.780 +0.22 0.186 +0.48
20.179 -0.06 0.176 +0.59
19.897 -0.05 0.107 +0.06
19.948 -0.13 0.290 +0.17
19.941 -0.07 0.131 +0.06
19.915 -0.05 0.106 +0.01
19.883 -0.04 0.193 +0.02
19.897 -0.05 0.036 0.00
Relaxed:
P1; a 5.974, b 9.191, c 17.560, α 78.1, β 89.9, γ 72.0
Rb 0.356 0.322 0.522
Rb 0.186 0.649 0.037
Rb 0.891 0.249 0.071
Rb 0.476 0.064 0.180
Rb 0.712 0.630 0.175
Rb 0.718 0.622 0.867
Rb 0.927 0.151 0.824
Rb 0.072 0.938 0.535
Rb 0.717 0.652 0.608
Ca 0.592 0.963 0.403
Ca 0.924 0.204 0.295
Ca 0.317 0.394 0.286
Ca 0.110 0.781 0.327
Ca 0.704 0.565 0.406
Sn 0.400 0.304 0.937
Sn 0.502 0.960 0.982
Sn 0.330 0.468 0.721
Sn 0.153 0.775 0.760
H 0.011 0.207 0.632
H 0.092 0.331 0.918
H 0.537 0.987 0.525
H 0.727 0.936 0.058
H 0.339 0.849 0.692
H 0.456 0.024 0.769
H 0.055 0.429 0.739
H 0.347 0.310 0.039
H 0.741 0.571 0.027
H 0.305 0.138 0.324
H 0.094 0.340 0.198
H 0.728 0.909 0.916
H 0.620 0.239 0.377
H 0.102 0.136 0.656
H 0.950 0.431 0.331
H 0.612 0.327 0.208
H 0.202 0.654 0.220
H 0.806 0.401 0.522
H 0.449 0.108 0.765
H 0.363 0.540 0.370
H 0.699 0.796 0.308
H 0.234 0.552 0.617
H 0.024 0.007 0.226
H 0.401 0.778 0.426
H 0.900 0.719 0.445
H 0.942 0.984 0.377
H 0.905 0.854 0.689
Rb has 3 to 9 H at 2.75–3.51 Å (uncounted ones from 3.37); Ca has 6 or 7 H at 2.18–2.54 Å; Sn has 2 H at 1.79–1.84 Å; H–H contacts of 0.75 Å.
By those neighbours, the Rb polyhedra share corners, edges and faces with one another and form sheets; the Ca polyhedra share corners, edges and faces with one another and form sheets; no two Sn share an anion. All the bonds between cations and anions together form a three-dimensional network.

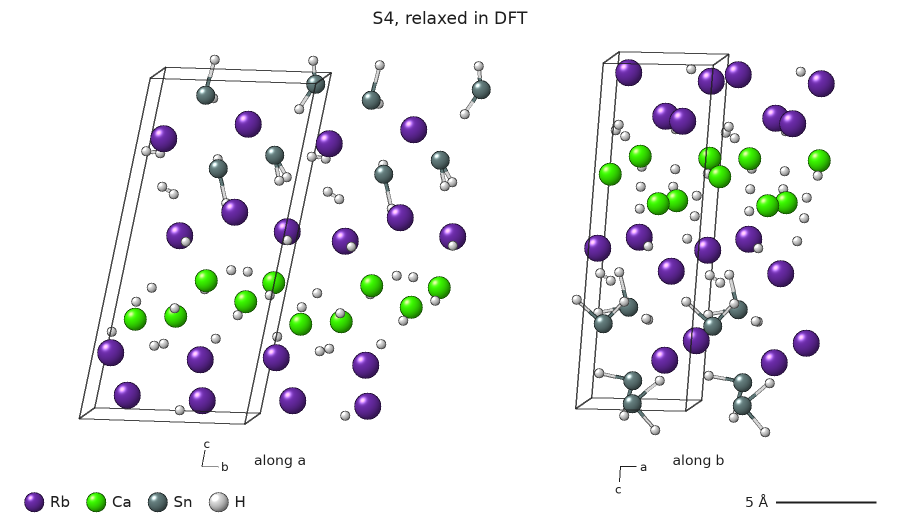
S4, relaxed in DFT, seen along a (left) and along b (right), with its conventional cell outlined. The bonds of Rb and Ca are left out.

Volume 19.90 Å³/atom. Energy +1.2 meV/atom above DFT's lowest, where the learned potential had +0.2 above its own lowest of these.
On the final k-mesh, 4×3×2, the largest force is 0.045 eV/Å.
The gap is 1.86 eV, and direct to within 0.005 eV.
The valence top lies at k = (0.000, 0.000, 0.000) in the calculated cell's axes, and is 64% Sn p, 18% H s, 8% Sn s and 4% Rb d. Its inverse masses along x, y and z are 0.53, 1.03 and 0.05 per electron mass.
The conduction bottom lies at k = (0.000, 0.000, 0.500) in the calculated cell's axes, and is 33% Sn p, 20% Rb s, 12% Rb d, 9% H s and 8% Sn d. Its inverse masses along x, y and z are 2.44, 0.84 and 0.36 per electron mass.
The relaxation and the bands in r²SCAN+rVV10 took 12675 s on 60 CPU cores (AMD EPYC).
In our DFT code, on that code's own k-mesh, r²SCAN without rVV10 gives a gap of 1.93 eV and the hybrid with 28.5% exact exchange 3.28 eV. That share is 1/ε∞, with ε∞ = 3.51 from r²SCAN's linear response for S2, since this one's own ε∞ wasn't calculated. Adding the shift gives 3.21 eV.
The density of states per eV and atom, smeared by 0.1 eV, against the energy in eV from the valence top. An orbital's share counts only what lies in the atoms' spheres. Energies with no states are left out. Columns: total, H s, Ca d, Rb d, Sn s, Sn p.
-8.0: 0.02 0.01 0.00 0.00 0.00 0.00
-7.8: 0.13 0.06 0.00 0.00 0.01 0.00
-7.6: 0.07 0.03 0.00 0.00 0.00 0.00
-7.4: 0.09 0.05 0.00 0.00 0.00 0.00
-7.2: 0.26 0.09 0.00 0.00 0.04 0.00
-7.0: 0.15 0.03 0.00 0.00 0.04 0.00
-6.8: 0.14 0.03 0.00 0.00 0.04 0.00
-6.6: 0.02 0.00 0.00 0.00 0.00 0.00
-5.0: 0.02 0.00 0.00 0.00 0.00 0.00
-4.8: 0.06 0.01 0.00 0.00 0.00 0.00
-4.6: 0.06 0.01 0.00 0.00 0.00 0.00
-4.4: 0.04 0.01 0.00 0.00 0.00 0.00
-4.2: 0.10 0.02 0.00 0.00 0.00 0.00
-4.0: 0.22 0.05 0.00 0.00 0.00 0.03
-3.8: 0.21 0.05 0.00 0.00 0.00 0.02
-3.6: 0.29 0.07 0.00 0.00 0.00 0.04
-3.4: 0.28 0.07 0.00 0.00 0.00 0.04
-3.2: 0.25 0.07 0.00 0.00 0.00 0.02
-3.0: 0.13 0.03 0.00 0.00 0.00 0.00
-2.8: 0.29 0.07 0.01 0.00 0.00 0.02
-2.6: 0.37 0.09 0.01 0.00 0.01 0.03
-2.4: 0.36 0.08 0.01 0.00 0.01 0.02
-2.2: 0.47 0.11 0.02 0.00 0.01 0.04
-2.0: 0.47 0.11 0.02 0.00 0.01 0.03
-1.8: 0.57 0.15 0.03 0.01 0.00 0.01
-1.6: 0.37 0.10 0.02 0.00 0.00 0.01
-1.4: 0.33 0.07 0.01 0.00 0.01 0.03
-1.2: 0.18 0.03 0.00 0.00 0.01 0.02
-1.0: 0.05 0.01 0.00 0.00 0.00 0.00
-0.8: 0.04 0.00 0.00 0.00 0.00 0.01
-0.6: 0.15 0.00 0.00 0.00 0.00 0.05
-0.4: 0.06 0.00 0.00 0.00 0.00 0.02
-0.2: 0.14 0.01 0.00 0.00 0.00 0.04
0.0: 0.05 0.00 0.00 0.00 0.00 0.01
1.8: 0.02 0.00 0.00 0.00 0.00 0.00
2.0: 0.09 0.00 0.01 0.00 0.00 0.01
2.2: 0.29 0.01 0.04 0.01 0.00 0.01
2.4: 0.39 0.01 0.05 0.01 0.00 0.02
2.6: 0.33 0.01 0.03 0.01 0.00 0.02
2.8: 0.34 0.01 0.03 0.02 0.01 0.03
3.0: 0.34 0.01 0.03 0.02 0.01 0.03
3.2: 0.34 0.01 0.04 0.02 0.01 0.03
3.4: 0.37 0.01 0.06 0.02 0.01 0.02
3.6: 0.49 0.01 0.08 0.03 0.01 0.02
3.8: 0.43 0.01 0.09 0.03 0.01 0.02
4.0: 0.48 0.01 0.11 0.03 0.00 0.01
4.2: 0.55 0.01 0.11 0.04 0.00 0.02
4.4: 0.58 0.01 0.12 0.05 0.00 0.02
4.6: 0.58 0.01 0.12 0.05 0.00 0.02
4.8: 0.60 0.01 0.12 0.06 0.00 0.02
5.0: 0.60 0.01 0.12 0.07 0.00 0.02
5.2: 0.63 0.01 0.11 0.08 0.00 0.02
5.4: 0.69 0.01 0.13 0.10 0.00 0.01
5.6: 0.64 0.01 0.13 0.09 0.00 0.01
5.8: 0.63 0.01 0.16 0.08 0.00 0.01
6.0: 0.67 0.01 0.18 0.09 0.00 0.01

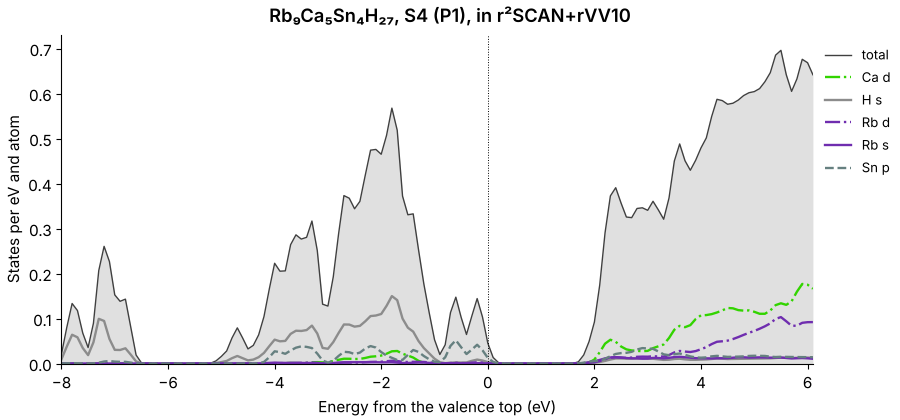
Density of states of S4, smeared by 0.1 eV. The gap on the k-mesh is 1.86 eV. The valence top has most weight on Sn p, and the conduction bottom on Sn p. No bands along a path were calculated for this cell of 45 atoms.

S5, an ordered state, has 45 atoms in the cell that was calculated.
Its relaxation, from the learned potential's structure, with the volume in Å³/atom, the pressure in GPa, the largest force in eV/Å and the energy in meV/atom above the last step's:
19.760 +0.21 0.175 +0.47
20.158 -0.06 0.177 +0.56
19.900 -0.07 0.090 +0.07
19.930 -0.10 0.192 +0.11
19.932 -0.09 0.067 +0.07
19.907 -0.06 0.102 +0.01
19.902 -0.07 0.013 0.00
Relaxed:
P1; a 5.972, b 9.168, c 17.557, α 102.0, β 90.2, γ 107.3
Rb 0.640 0.311 0.472
Rb 0.802 0.637 0.955
Rb 0.105 0.242 0.924
Rb 0.521 0.054 0.816
Rb 0.276 0.622 0.820
Rb 0.273 0.615 0.129
Rb 0.075 0.145 0.170
Rb 0.914 0.921 0.460
Rb 0.275 0.640 0.386
Ca 0.399 0.953 0.593
Ca 0.069 0.195 0.701
Ca 0.674 0.385 0.708
Ca 0.884 0.771 0.667
Ca 0.290 0.554 0.589
Sn 0.599 0.297 0.057
Sn 0.498 0.954 0.013
Sn 0.666 0.459 0.270
Sn 0.834 0.770 0.235
H 0.001 0.199 0.364
H 0.907 0.325 0.076
H 0.452 0.975 0.470
H 0.259 0.932 0.942
H 0.644 0.840 0.303
H 0.465 0.129 0.305
H 0.947 0.426 0.253
H 0.650 0.301 0.955
H 0.250 0.564 0.968
H 0.687 0.128 0.671
H 0.899 0.331 0.798
H 0.294 0.909 0.085
H 0.370 0.230 0.618
H 0.915 0.127 0.339
H 0.042 0.423 0.664
H 0.382 0.319 0.787
H 0.786 0.645 0.775
H 0.194 0.395 0.472
H 0.420 0.052 0.318
H 0.634 0.530 0.624
H 0.294 0.785 0.687
H 0.757 0.538 0.374
H 0.974 0.998 0.769
H 0.591 0.767 0.570
H 0.094 0.709 0.550
H 0.050 0.975 0.618
H 0.076 0.840 0.308
Rb has 3 to 10 H at 2.75–3.38 Å (uncounted ones from 3.34); Ca has 6 or 7 H at 2.19–2.55 Å; Sn has 2 H at 1.79–1.84 Å; H–H contacts of 0.75 Å.
By those neighbours, the Rb polyhedra share corners, edges and faces with one another and form sheets; the Ca polyhedra share corners, edges and faces with one another and form sheets; no two Sn share an anion. All the bonds between cations and anions together form a three-dimensional network.

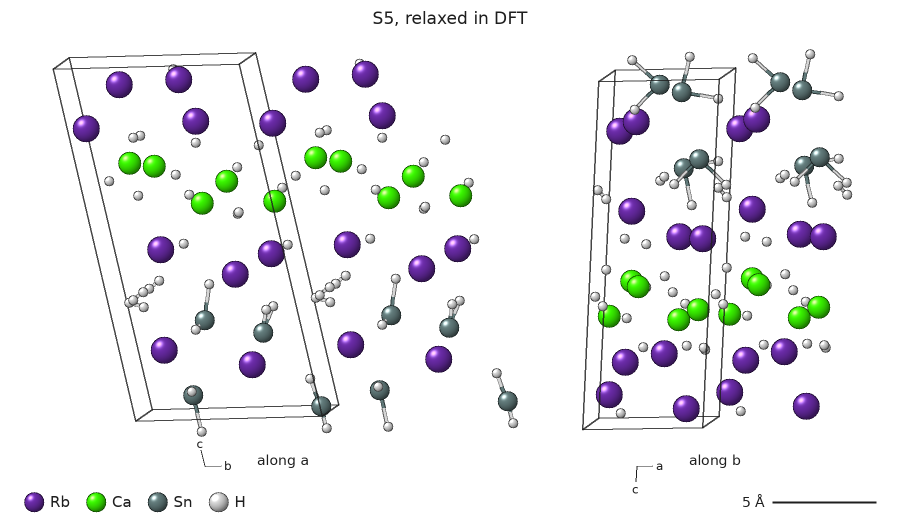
S5, relaxed in DFT, seen along a (left) and along b (right), with its conventional cell outlined. The bonds of Rb and Ca are left out.

Volume 19.90 Å³/atom. Energy +1.3 meV/atom above DFT's lowest, where the learned potential had +0.3 above its own lowest of these.
On the final k-mesh, 4×3×2, the largest force is 0.019 eV/Å.
The gap is 1.89 eV, and direct to within 0.005 eV.
The valence top lies at k = (0.000, 0.000, 0.000) in the calculated cell's axes, and is 64% Sn p, 19% H s, 7% Sn s and 4% Rb d. Its inverse masses along x, y and z are 0.49, 0.95 and 0.05 per electron mass.
The conduction bottom lies at k = (0.000, 0.000, 0.500) in the calculated cell's axes, and is 33% Sn p, 19% Rb s, 12% Rb d, 9% Sn d and 8% H s. Its inverse masses along x, y and z are 2.49, 0.42 and 0.35 per electron mass.
The relaxation and the bands in r²SCAN+rVV10 took 5474 s on 60 CPU cores (AMD EPYC).
In our DFT code, on that code's own k-mesh, r²SCAN without rVV10 gives a gap of 1.96 eV and the hybrid with 28.5% exact exchange 3.31 eV. That share is 1/ε∞, with ε∞ = 3.51 from r²SCAN's linear response for S2, since this one's own ε∞ wasn't calculated. Adding the shift gives 3.25 eV.
The density of states per eV and atom, smeared by 0.1 eV, against the energy in eV from the valence top. An orbital's share counts only what lies in the atoms' spheres. Energies with no states are left out. Columns: total, H s, Ca d, Rb d, Sn s, Sn p.
-8.0: 0.01 0.00 0.00 0.00 0.00 0.00
-7.8: 0.09 0.04 0.00 0.00 0.01 0.00
-7.6: 0.11 0.06 0.00 0.00 0.00 0.00
-7.4: 0.03 0.02 0.00 0.00 0.00 0.00
-7.2: 0.20 0.07 0.00 0.00 0.03 0.00
-7.0: 0.24 0.08 0.00 0.00 0.05 0.01
-6.8: 0.16 0.04 0.00 0.00 0.04 0.00
-6.6: 0.05 0.01 0.00 0.00 0.01 0.00
-5.0: 0.01 0.00 0.00 0.00 0.00 0.00
-4.8: 0.05 0.01 0.00 0.00 0.00 0.00
-4.6: 0.06 0.01 0.00 0.00 0.00 0.00
-4.4: 0.04 0.01 0.00 0.00 0.00 0.00
-4.2: 0.10 0.02 0.00 0.00 0.00 0.00
-4.0: 0.22 0.05 0.00 0.00 0.00 0.03
-3.8: 0.18 0.04 0.00 0.00 0.00 0.02
-3.6: 0.28 0.07 0.00 0.00 0.00 0.03
-3.4: 0.26 0.07 0.00 0.00 0.00 0.04
-3.2: 0.29 0.08 0.00 0.00 0.00 0.03
-3.0: 0.13 0.03 0.00 0.00 0.00 0.00
-2.8: 0.27 0.06 0.01 0.00 0.00 0.02
-2.6: 0.36 0.09 0.01 0.00 0.01 0.02
-2.4: 0.33 0.08 0.01 0.00 0.00 0.02
-2.2: 0.48 0.11 0.02 0.00 0.01 0.04
-2.0: 0.48 0.11 0.02 0.00 0.01 0.03
-1.8: 0.56 0.15 0.03 0.01 0.00 0.01
-1.6: 0.40 0.11 0.02 0.00 0.00 0.01
-1.4: 0.33 0.07 0.01 0.00 0.01 0.03
-1.2: 0.19 0.04 0.00 0.00 0.01 0.02
-1.0: 0.07 0.01 0.00 0.00 0.00 0.01
-0.8: 0.02 0.00 0.00 0.00 0.00 0.00
-0.6: 0.17 0.00 0.00 0.00 0.00 0.06
-0.4: 0.07 0.00 0.00 0.00 0.00 0.02
-0.2: 0.15 0.01 0.00 0.00 0.00 0.04
0.0: 0.05 0.00 0.00 0.00 0.00 0.01
1.8: 0.02 0.00 0.00 0.00 0.00 0.00
2.0: 0.08 0.00 0.01 0.00 0.00 0.01
2.2: 0.27 0.01 0.04 0.01 0.00 0.01
2.4: 0.37 0.01 0.05 0.01 0.00 0.02
2.6: 0.32 0.01 0.03 0.01 0.00 0.02
2.8: 0.37 0.01 0.03 0.02 0.01 0.04
3.0: 0.31 0.01 0.03 0.01 0.01 0.03
3.2: 0.34 0.01 0.04 0.02 0.01 0.03
3.4: 0.38 0.01 0.05 0.02 0.01 0.02
3.6: 0.47 0.01 0.08 0.03 0.01 0.02
3.8: 0.43 0.01 0.08 0.03 0.01 0.02
4.0: 0.51 0.01 0.11 0.03 0.00 0.01
4.2: 0.54 0.01 0.11 0.04 0.00 0.02
4.4: 0.55 0.01 0.12 0.05 0.00 0.01
4.6: 0.57 0.01 0.12 0.05 0.00 0.01
4.8: 0.60 0.01 0.12 0.06 0.00 0.02
5.0: 0.62 0.01 0.12 0.07 0.00 0.02
5.2: 0.62 0.01 0.12 0.08 0.00 0.02
5.4: 0.65 0.01 0.12 0.09 0.00 0.02
5.6: 0.65 0.01 0.13 0.09 0.00 0.02
5.8: 0.64 0.01 0.15 0.09 0.00 0.01
6.0: 0.67 0.01 0.17 0.09 0.00 0.01
6.2: 0.63 0.01 0.16 0.09 0.00 0.01

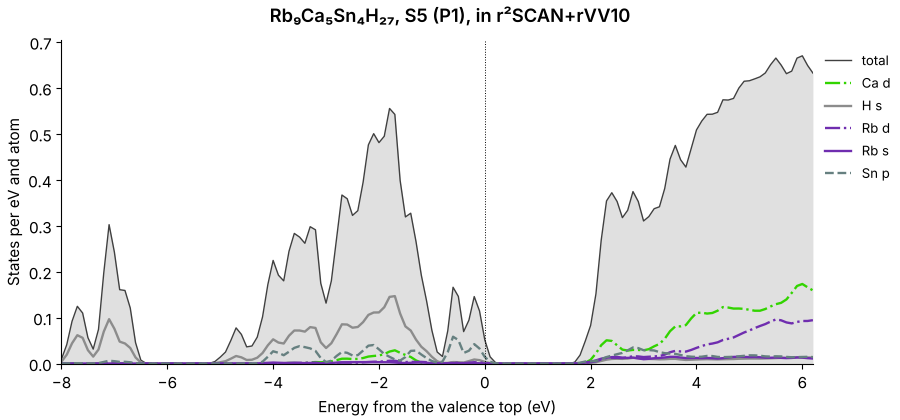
Density of states of S5, smeared by 0.1 eV. The gap on the k-mesh is 1.89 eV. The valence top has most weight on Sn p, and the conduction bottom on Sn p. No bands along a path were calculated for this cell of 45 atoms.

S508, an ordered state, has 45 atoms in the cell that was calculated.
Relaxed:
P1; a 6.163, b 8.935, c 18.338, α 99.8, β 93.7, γ 108.6
Rb 0.513 0.035 0.213
Rb 0.800 0.617 0.950
Rb 0.036 0.133 0.933
Rb 0.492 0.055 0.823
Rb 0.265 0.626 0.828
Rb 0.212 0.527 0.145
Rb 0.617 0.351 0.506
Rb 0.920 0.022 0.488
Rb 0.230 0.646 0.414
Ca 0.368 0.944 0.608
Ca 0.032 0.208 0.719
Ca 0.640 0.395 0.726
Ca 0.875 0.773 0.680
Ca 0.262 0.544 0.614
Sn 0.580 0.259 0.046
Sn 0.477 0.910 0.005
Sn 0.655 0.468 0.312
Sn 0.860 0.799 0.290
H 0.172 0.255 0.397
H 0.726 0.293 0.139
H 0.412 0.000 0.494
H 0.226 0.889 0.938
H 0.700 0.755 0.200
H 0.086 0.123 0.150
H 0.370 0.468 0.284
H 0.867 0.351 0.017
H 0.037 0.791 0.092
H 0.652 0.145 0.678
H 0.872 0.335 0.814
H 0.115 0.772 0.255
H 0.303 0.299 0.644
H 0.169 0.187 0.366
H 0.993 0.446 0.686
H 0.361 0.327 0.802
H 0.777 0.655 0.787
H 0.119 0.383 0.504
H 0.096 0.162 0.191
H 0.614 0.539 0.642
H 0.274 0.789 0.702
H 0.627 0.549 0.408
H 0.934 0.995 0.775
H 0.559 0.768 0.590
H 0.062 0.702 0.570
H 0.052 0.994 0.637
H 0.930 0.758 0.111
Rb has 3 to 8 H at 2.72–3.42 Å (uncounted ones from 3.29); Ca has 6 or 7 H at 2.16–2.48 Å; Sn has 1 or 2 H at 1.79–1.86 Å; H–H contacts of 0.75–0.76 Å.
By those neighbours, the Rb polyhedra share corners, edges and faces with one another and form sheets; the Ca polyhedra share corners, edges and faces with one another and form sheets; no two Sn share an anion. All the bonds between cations and anions together form a three-dimensional network.
Volume 20.79 Å³/atom. Energy +11.8 meV/atom above DFT's lowest, where the learned potential had +9.0 above its own lowest of these.
On the final k-mesh, 4×3×2, the largest force is 0.018 eV/Å.
The gap is 1.22 eV, and the smallest direct one 1.30 eV.
The valence top lies at k = (0.000, 0.000, 0.000) in the calculated cell's axes, and is 69% Sn p, 8% Rb d, 8% H s, 6% Rb p and 5% Rb s. Its inverse masses along x, y and z are 0.38, 0.09 and 0.02 per electron mass.
The conduction bottom lies at k = (0.500, 0.000, 0.500) in the calculated cell's axes, and is 54% Ca d, 18% Rb s, 9% Ca s, 7% Rb d and 4% Sn p. Its inverse masses along x, y and z are 0.99, -0.24 and 0.35 per electron mass.
The relaxation and the bands in r²SCAN+rVV10 took 164.81 CPU core-hours.
In our DFT code, on that code's own k-mesh, r²SCAN without rVV10 gives a gap of 1.21 eV and the hybrid with 28.5% exact exchange 2.42 eV. That share is 1/ε∞, with ε∞ = 3.51 from r²SCAN's linear response for S2, since this one's own ε∞ wasn't calculated. Adding the shift gives 2.43 eV.

S509, an ordered state, has 45 atoms in the cell that was calculated.
Relaxed:
P1; a 4.559, b 13.475, c 14.143, α 88.3, β 86.3, γ 90.0
Rb 0.939 0.684 0.977
Rb 0.086 0.966 0.358
Rb 0.943 0.265 0.978
Rb 0.013 0.998 0.635
Rb 0.013 0.636 0.682
Rb 0.016 0.322 0.658
Rb 0.965 0.982 0.965
Rb 0.099 0.660 0.311
Rb 0.086 0.377 0.342
Ca 0.479 0.478 0.840
Ca 0.475 0.821 0.803
Ca 0.484 0.146 0.798
Ca 0.550 0.502 0.516
Ca 0.551 0.171 0.477
Sn 0.506 0.796 0.512
Sn 0.599 0.851 0.169
Sn 0.453 0.470 0.095
Sn 0.575 0.179 0.222
H 0.450 0.125 0.954
H 0.434 0.827 0.957
H 0.415 0.565 0.003
H 0.975 0.817 0.796
H 0.484 0.313 0.817
H 0.485 0.983 0.777
H 0.984 0.147 0.797
H 0.979 0.483 0.838
H 0.483 0.650 0.817
H 0.421 0.824 0.637
H 0.518 0.168 0.638
H 0.514 0.484 0.677
H 0.548 0.000 0.494
H 0.548 0.664 0.560
H 0.550 0.339 0.496
H 0.051 0.170 0.478
H 0.892 0.811 0.528
H 0.050 0.506 0.516
H 0.590 0.534 0.361
H 0.644 0.832 0.296
H 0.601 0.261 0.322
H 0.184 0.175 0.253
H 0.208 0.831 0.193
H 0.615 0.082 0.311
H 0.650 0.718 0.157
H 0.843 0.474 0.064
H 0.421 0.385 0.998
Rb has 7 to 12 H at 2.74–3.58 Å (uncounted ones from 3.29); Ca has 6 or 7 H at 2.18–2.67 Å; Sn has 3 H at 1.80–1.90 Å.
By those neighbours, the Rb polyhedra share corners, edges and faces with one another and form a three-dimensional network; the Ca polyhedra share corners with one another and form sheets; no two Sn share an anion. All the bonds between cations and anions together form a three-dimensional network.
Volume 19.26 Å³/atom. Energy +9.6 meV/atom above DFT's lowest, where the learned potential had +9.0 above its own lowest of these.
On the final k-mesh, 5×2×2, the largest force is 0.017 eV/Å.
The gap is 2.31 eV, and the smallest direct one 2.31 eV.
The valence top lies at k = (0.000, 0.500, 0.500) in the calculated cell's axes, and is 46% Sn p, 27% H s and 17% Sn s. Its inverse masses along x, y and z are 2.21, 0.06 and 0.04 per electron mass.
The conduction bottom lies at k = (0.000, 0.000, 0.000) in the calculated cell's axes, and is 35% Sn p, 20% H s, 15% Ca d, 10% Rb d and 9% Sn d. Its inverse masses along x, y and z are 0.39, 1.03 and 0.29 per electron mass.
The relaxation and the bands in r²SCAN+rVV10 took 8005 s on 60 CPU cores (Intel(R) Xeon(R) Processor), not counting earlier runs of it.
In our DFT code, on that code's own k-mesh, r²SCAN without rVV10 gives a gap of 2.35 eV and the hybrid with 28.5% exact exchange 3.84 eV. That share is 1/ε∞, with ε∞ = 3.51 from r²SCAN's linear response for S2, since this one's own ε∞ wasn't calculated. Adding the shift gives 3.79 eV.

S52, an ordered state, has 45 atoms in the cell that was calculated.
Relaxed:
P1; a 5.942, b 9.223, c 17.568, α 78.1, β 89.7, γ 71.6
Rb 0.400 0.307 0.525
Rb 0.236 0.621 0.041
Rb 0.918 0.224 0.075
Rb 0.505 0.038 0.183
Rb 0.742 0.603 0.181
Rb 0.736 0.598 0.867
Rb 0.990 0.114 0.829
Rb 0.069 0.991 0.533
Rb 0.743 0.635 0.612
Ca 0.632 0.928 0.407
Ca 0.950 0.176 0.298
Ca 0.345 0.365 0.293
Ca 0.200 0.760 0.334
Ca 0.750 0.531 0.412
Sn 0.412 0.277 0.940
Sn 0.615 0.932 0.989
Sn 0.364 0.444 0.729
Sn 0.138 0.769 0.740
H 0.118 0.193 0.646
H 0.103 0.296 0.927
H 0.577 0.970 0.528
H 0.408 0.899 0.062
H 0.412 0.813 0.725
H 0.549 0.001 0.776
H 0.090 0.401 0.747
H 0.378 0.284 0.043
H 0.757 0.546 0.031
H 0.336 0.102 0.329
H 0.125 0.309 0.203
H 0.452 0.885 0.919
H 0.651 0.202 0.383
H 0.210 0.117 0.666
H 0.980 0.393 0.336
H 0.636 0.305 0.213
H 0.214 0.626 0.230
H 0.872 0.357 0.525
H 0.516 0.088 0.772
H 0.409 0.507 0.376
H 0.600 0.768 0.313
H 0.269 0.515 0.624
H 0.028 0.978 0.231
H 0.458 0.734 0.450
H 0.947 0.690 0.432
H 0.985 0.956 0.383
H 0.178 0.742 0.844
Rb has 7 to 10 H at 2.75–3.46 Å (uncounted ones from 3.44); Ca has 6 or 7 H at 2.19–2.52 Å; Sn has 2 H at 1.78–1.84 Å; H–H contacts of 0.75 Å.
By those neighbours, the Rb polyhedra share corners, edges and faces with one another and form sheets; the Ca polyhedra share corners, edges and faces with one another and form sheets; no two Sn share an anion. All the bonds between cations and anions together form a three-dimensional network.
Volume 19.83 Å³/atom. Energy +2.7 meV/atom above DFT's lowest, where the learned potential had +2.0 above its own lowest of these.
On the final k-mesh, 4×3×2, the largest force is 0.030 eV/Å.
The gap is 1.87 eV, and direct to within 0.005 eV.
The valence top lies at k = (0.000, 0.000, 0.000) in the calculated cell's axes, and is 66% Sn p, 20% H s, 5% Rb d and 3% Sn s. Its inverse masses along x, y and z are 0.46, 1.11 and 0.03 per electron mass.
The conduction bottom lies at k = (0.000, 0.000, 0.500) in the calculated cell's axes, and is 32% Sn p, 20% Rb s, 11% Rb d, 9% H s and 8% Sn d. Its inverse masses along x, y and z are 2.59, 1.04 and 0.47 per electron mass.
The relaxation and the bands in r²SCAN+rVV10 took 29.52 CPU core-hours.
In our DFT code, on that code's own k-mesh, r²SCAN without rVV10 gives a gap of 1.93 eV and the hybrid with 28.5% exact exchange 3.31 eV. That share is 1/ε∞, with ε∞ = 3.51 from r²SCAN's linear response for S2, since this one's own ε∞ wasn't calculated. Adding the shift gives 3.24 eV.

S6, an ordered state, has 45 atoms in the cell that was calculated.
Its relaxation, from the learned potential's structure, with the volume in Å³/atom, the pressure in GPa, the largest force in eV/Å and the energy in meV/atom above the last step's:
19.645 +0.22 0.175 +0.41
20.040 -0.04 0.175 +0.47
19.844 -0.07 0.102 +0.04
19.816 -0.09 0.161 +0.12
19.759 +0.01 0.098 +0.03
19.797 -0.03 0.048 0.00
19.818 -0.05 0.018 0.00
Relaxed:
P1; a 5.971, b 9.175, c 17.569, α 101.9, β 90.3, γ 108.3
Rb 0.638 0.323 0.480
Rb 0.801 0.632 0.964
Rb 0.096 0.231 0.930
Rb 0.508 0.044 0.820
Rb 0.273 0.611 0.826
Rb 0.282 0.608 0.138
Rb 0.065 0.129 0.175
Rb 0.958 0.997 0.470
Rb 0.281 0.642 0.392
Ca 0.391 0.940 0.596
Ca 0.058 0.184 0.706
Ca 0.665 0.375 0.714
Ca 0.875 0.761 0.672
Ca 0.279 0.542 0.595
Sn 0.591 0.286 0.062
Sn 0.479 0.940 0.017
Sn 0.664 0.456 0.274
Sn 0.890 0.783 0.264
H 0.935 0.211 0.363
H 0.899 0.310 0.081
H 0.457 0.982 0.477
H 0.253 0.915 0.941
H 0.638 0.834 0.301
H 0.548 0.007 0.223
H 0.935 0.410 0.260
H 0.643 0.290 0.960
H 0.248 0.554 0.974
H 0.676 0.119 0.674
H 0.890 0.319 0.802
H 0.254 0.888 0.082
H 0.355 0.225 0.621
H 0.837 0.140 0.342
H 0.029 0.410 0.669
H 0.373 0.307 0.792
H 0.784 0.635 0.780
H 0.168 0.371 0.480
H 0.563 0.091 0.223
H 0.622 0.521 0.630
H 0.286 0.775 0.692
H 0.752 0.532 0.379
H 0.958 0.986 0.773
H 0.580 0.755 0.573
H 0.083 0.694 0.555
H 0.045 0.966 0.623
H 0.791 0.770 0.165
Rb has 4 to 9 H at 2.75–3.50 Å (uncounted ones from 3.35); Ca has 6 or 7 H at 2.18–2.47 Å; Sn has 2 H at 1.79–1.84 Å; H–H contacts of 0.75 Å.
By those neighbours, the Rb polyhedra share corners, edges and faces with one another and form sheets; the Ca polyhedra share corners, edges and faces with one another and form sheets; no two Sn share an anion. All the bonds between cations and anions together form a three-dimensional network.

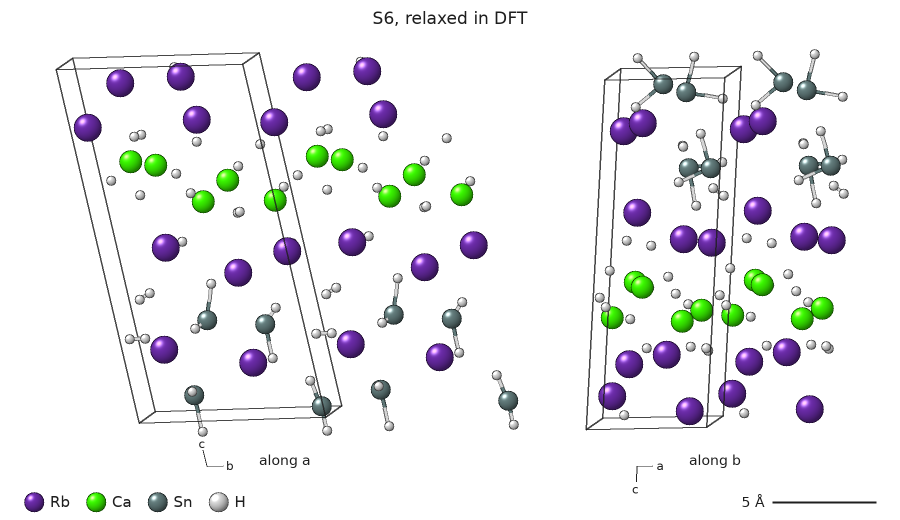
S6, relaxed in DFT, seen along a (left) and along b (right), with its conventional cell outlined. The bonds of Rb and Ca are left out.

Volume 19.82 Å³/atom. Energy +1.0 meV/atom above DFT's lowest, where the learned potential had +0.3 above its own lowest of these.
On the final k-mesh, 4×3×2, the largest force is 0.021 eV/Å.
The gap is 1.85 eV, and direct to within 0.005 eV.
The valence top lies at k = (0.000, 0.000, 0.000) in the calculated cell's axes, and is 66% Sn p, 18% H s, 6% Sn s and 5% Rb d. Its inverse masses along x, y and z are 0.55, 1.22 and 0.05 per electron mass.
The conduction bottom lies at k = (0.000, 0.000, 0.500) in the calculated cell's axes, and is 32% Sn p, 20% Rb s, 12% Rb d, 8% H s and 8% Sn d. Its inverse masses along x, y and z are 2.47, 0.66 and 0.39 per electron mass.
The relaxation and the bands in r²SCAN+rVV10 took 106.87 CPU core-hours.
In our DFT code, on that code's own k-mesh, r²SCAN without rVV10 gives a gap of 1.91 eV and the hybrid with 28.5% exact exchange 3.26 eV. That share is 1/ε∞, with ε∞ = 3.51 from r²SCAN's linear response for S2, since this one's own ε∞ wasn't calculated. Adding the shift gives 3.20 eV.
The density of states per eV and atom, smeared by 0.1 eV, against the energy in eV from the valence top. An orbital's share counts only what lies in the atoms' spheres. Energies with no states are left out. Columns: total, H s, Ca d, Rb d, Sn p.
-8.0: 0.12 0.05 0.00 0.00 0.00
-7.8: 0.09 0.04 0.00 0.00 0.00
-7.6: 0.01 0.01 0.00 0.00 0.00
-7.4: 0.11 0.06 0.00 0.00 0.00
-7.2: 0.28 0.09 0.00 0.00 0.01
-7.0: 0.15 0.03 0.00 0.00 0.00
-6.8: 0.12 0.03 0.00 0.00 0.00
-6.6: 0.01 0.00 0.00 0.00 0.00
-5.2: 0.01 0.00 0.00 0.00 0.00
-5.0: 0.03 0.01 0.00 0.00 0.00
-4.8: 0.08 0.02 0.00 0.00 0.00
-4.6: 0.03 0.01 0.00 0.00 0.00
-4.4: 0.07 0.02 0.00 0.00 0.00
-4.2: 0.14 0.03 0.00 0.00 0.01
-4.0: 0.21 0.05 0.00 0.00 0.03
-3.8: 0.24 0.06 0.00 0.00 0.02
-3.6: 0.19 0.05 0.00 0.00 0.02
-3.4: 0.27 0.07 0.00 0.00 0.03
-3.2: 0.25 0.07 0.00 0.00 0.03
-3.0: 0.24 0.06 0.01 0.00 0.01
-2.8: 0.32 0.07 0.01 0.00 0.01
-2.6: 0.33 0.08 0.01 0.00 0.02
-2.4: 0.41 0.09 0.01 0.00 0.03
-2.2: 0.55 0.12 0.02 0.00 0.05
-2.0: 0.64 0.15 0.03 0.01 0.04
-1.8: 0.57 0.14 0.03 0.01 0.03
-1.6: 0.27 0.07 0.02 0.00 0.01
-1.4: 0.10 0.03 0.00 0.00 0.00
-1.2: 0.14 0.03 0.00 0.00 0.01
-1.0: 0.03 0.01 0.00 0.00 0.00
-0.6: 0.08 0.00 0.00 0.00 0.03
-0.4: 0.17 0.01 0.00 0.00 0.06
-0.2: 0.15 0.01 0.00 0.00 0.04
0.0: 0.04 0.00 0.00 0.00 0.01
1.8: 0.04 0.00 0.00 0.00 0.00
2.0: 0.18 0.00 0.03 0.01 0.01
2.2: 0.33 0.01 0.06 0.01 0.01
2.4: 0.34 0.01 0.04 0.01 0.02
2.6: 0.31 0.01 0.03 0.01 0.03
2.8: 0.36 0.01 0.03 0.02 0.04
3.0: 0.39 0.01 0.03 0.02 0.04
3.2: 0.35 0.01 0.05 0.02 0.03
3.4: 0.41 0.01 0.07 0.02 0.02
3.6: 0.46 0.01 0.09 0.03 0.02
3.8: 0.49 0.01 0.10 0.03 0.02
4.0: 0.49 0.01 0.11 0.03 0.01
4.2: 0.53 0.01 0.11 0.04 0.02
4.4: 0.57 0.01 0.12 0.05 0.02
4.6: 0.56 0.01 0.11 0.06 0.02
4.8: 0.57 0.01 0.12 0.07 0.01
5.0: 0.61 0.01 0.11 0.08 0.02
5.2: 0.60 0.01 0.11 0.08 0.01
5.4: 0.67 0.01 0.13 0.10 0.02
5.6: 0.63 0.01 0.14 0.09 0.02
5.8: 0.70 0.01 0.18 0.09 0.01
6.0: 0.69 0.01 0.18 0.10 0.01

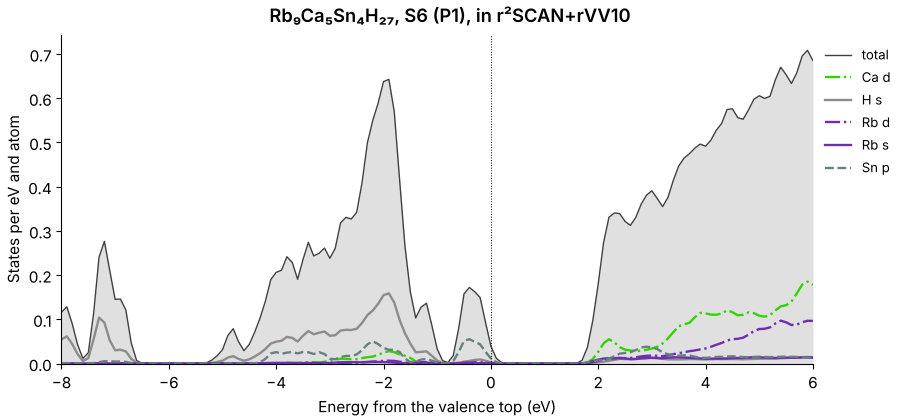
Density of states of S6, smeared by 0.1 eV. The gap on the k-mesh is 1.85 eV. The valence top has most weight on Sn p, and the conduction bottom on Sn p. No bands along a path were calculated for this cell of 45 atoms.

S67, an ordered state, has 45 atoms in the cell that was calculated.
Relaxed:
P1; a 6.066, b 9.137, c 17.333, α 81.0, β 88.8, γ 72.6
Rb 0.584 0.070 0.752
Rb 0.243 0.628 0.021
Rb 0.945 0.210 0.060
Rb 0.503 0.048 0.166
Rb 0.751 0.616 0.158
Rb 0.779 0.553 0.856
Rb 0.303 0.347 0.493
Rb 0.055 0.938 0.526
Rb 0.689 0.653 0.592
Ca 0.576 0.954 0.395
Ca 0.943 0.209 0.286
Ca 0.338 0.401 0.270
Ca 0.091 0.780 0.316
Ca 0.680 0.560 0.387
Sn 0.451 0.264 0.931
Sn 0.607 0.920 0.962
Sn 0.286 0.487 0.694
Sn 0.185 0.790 0.745
H 0.921 0.230 0.612
H 0.159 0.270 0.913
H 0.527 0.996 0.521
H 0.409 0.893 0.039
H 0.480 0.794 0.731
H 0.038 0.112 0.793
H 0.998 0.478 0.713
H 0.391 0.291 0.031
H 0.796 0.527 0.017
H 0.308 0.162 0.335
H 0.134 0.316 0.189
H 0.819 0.908 0.037
H 0.644 0.317 0.359
H 0.987 0.165 0.643
H 0.969 0.457 0.311
H 0.646 0.308 0.198
H 0.230 0.651 0.205
H 0.774 0.414 0.504
H 0.012 0.184 0.813
H 0.332 0.554 0.358
H 0.691 0.799 0.295
H 0.197 0.588 0.594
H 0.061 0.997 0.223
H 0.378 0.782 0.415
H 0.871 0.723 0.433
H 0.909 0.999 0.368
H 0.244 0.712 0.846
Rb has 5 to 9 H at 2.68–3.42 Å (uncounted ones from 3.22); Ca has 6 or 7 H at 2.17–2.51 Å; Sn has 2 H at 1.78–1.84 Å; H–H contacts of 0.75–0.76 Å.
By those neighbours, the Rb polyhedra share corners, edges and faces with one another and form sheets; the Ca polyhedra share corners, edges and faces with one another and form sheets; no two Sn share an anion. All the bonds between cations and anions together form a three-dimensional network.
Volume 20.12 Å³/atom. Energy +3.6 meV/atom above DFT's lowest, where the learned potential had +2.3 above its own lowest of these.
On the final k-mesh, 4×3×2, the largest force is 0.020 eV/Å.
The gap is 1.92 eV, and direct to within 0.005 eV.
The valence top lies at k = (0.000, 0.000, 0.000) in the calculated cell's axes, and is 62% Sn p, 23% H s, 4% Rb d and 4% Sn s. Its inverse masses along x, y and z are 0.24, 1.19 and 0.05 per electron mass.
The conduction bottom lies at k = (0.000, 0.000, 0.500) in the calculated cell's axes, and is 35% Sn p, 15% Rb d, 13% Rb s, 9% H s and 8% Sn d. Its inverse masses along x, y and z are 2.14, 0.63 and 0.17 per electron mass.
The relaxation and the bands in r²SCAN+rVV10 took 145.85 CPU core-hours.
In our DFT code, on that code's own k-mesh, r²SCAN without rVV10 gives a gap of 1.97 eV and the hybrid with 28.5% exact exchange 3.36 eV. That share is 1/ε∞, with ε∞ = 3.51 from r²SCAN's linear response for S2, since this one's own ε∞ wasn't calculated. Adding the shift gives 3.31 eV.

S7, an ordered state, has 45 atoms in the cell that was calculated.
Its relaxation, from the learned potential's structure, with the volume in Å³/atom, the pressure in GPa, the largest force in eV/Å and the energy in meV/atom above the last step's:
19.833 +0.21 0.182 +0.44
20.232 -0.07 0.178 +0.50
20.005 -0.07 0.056 +0.03
20.022 -0.07 0.087 +0.05
20.004 -0.04 0.071 +0.01
20.004 -0.07 0.027 0.00
Relaxed:
P1; a 5.911, b 9.254, c 17.808, α 77.7, β 89.9, γ 71.5
Rb 0.380 0.327 0.515
Rb 0.261 0.624 0.037
Rb 0.965 0.234 0.076
Rb 0.556 0.042 0.188
Rb 0.777 0.603 0.179
Rb 0.768 0.613 0.865
Rb 0.018 0.110 0.826
Rb 0.042 0.020 0.532
Rb 0.763 0.617 0.610
Ca 0.637 0.909 0.411
Ca 0.997 0.181 0.300
Ca 0.388 0.376 0.289
Ca 0.153 0.754 0.331
Ca 0.754 0.519 0.405
Sn 0.420 0.278 0.939
Sn 0.600 0.935 0.000
Sn 0.373 0.428 0.735
Sn 0.176 0.763 0.730
H 0.246 0.174 0.664
H 0.716 0.291 0.928
H 0.564 0.976 0.524
H 0.846 0.889 0.941
H 0.466 0.785 0.716
H 0.613 0.967 0.774
H 0.082 0.402 0.741
H 0.445 0.293 0.041
H 0.797 0.552 0.029
H 0.385 0.120 0.337
H 0.171 0.310 0.203
H 0.413 0.884 0.938
H 0.714 0.272 0.381
H 0.294 0.088 0.665
H 0.025 0.413 0.330
H 0.686 0.303 0.213
H 0.257 0.634 0.222
H 0.865 0.361 0.523
H 0.591 0.982 0.814
H 0.398 0.521 0.371
H 0.742 0.766 0.312
H 0.318 0.490 0.630
H 0.099 0.983 0.234
H 0.447 0.734 0.429
H 0.949 0.673 0.446
H 0.968 0.964 0.380
H 0.213 0.750 0.832
Rb has 6 to 10 H at 2.72–3.50 Å (uncounted ones from 3.38); Ca has 6 or 7 H at 2.16–2.50 Å; Sn has 2 H at 1.79–1.85 Å; H–H contacts of 0.75 Å.
By those neighbours, the Rb polyhedra share corners, edges and faces with one another and form sheets; the Ca polyhedra share corners, edges and faces with one another and form sheets; no two Sn share an anion. All the bonds between cations and anions together form a three-dimensional network.

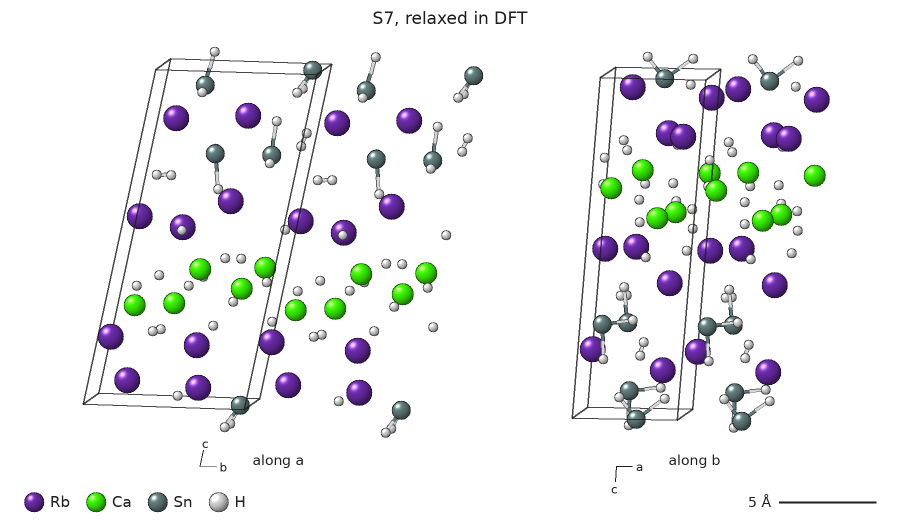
S7, relaxed in DFT, seen along a (left) and along b (right), with its conventional cell outlined. The bonds of Rb and Ca are left out.

Volume 20.00 Å³/atom. Energy +1.8 meV/atom above DFT's lowest, where the learned potential had +0.5 above its own lowest of these.
On the final k-mesh, 4×3×2, the largest force is 0.028 eV/Å.
The gap is 1.92 eV, and direct to within 0.005 eV.
The valence top lies at k = (0.000, 0.000, 0.000) in the calculated cell's axes, and is 68% Sn p, 18% H s, 5% Rb d and 4% Sn s. Its inverse masses along x, y and z are 0.15, 0.89 and 0.05 per electron mass.
The conduction bottom lies at k = (0.000, 0.000, 0.500) in the calculated cell's axes, and is 37% Sn p, 15% Rb s, 13% Rb d, 9% Sn d and 8% H s. Its inverse masses along x, y and z are 2.25, 0.65 and 0.37 per electron mass.
The relaxation and the bands in r²SCAN+rVV10 took 2852 s on 60 CPU cores (AMD EPYC).
In our DFT code, on that code's own k-mesh, r²SCAN without rVV10 gives a gap of 1.99 eV and the hybrid with 28.5% exact exchange 3.35 eV. That share is 1/ε∞, with ε∞ = 3.51 from r²SCAN's linear response for S2, since this one's own ε∞ wasn't calculated. Adding the shift gives 3.29 eV.
The density of states per eV and atom, smeared by 0.1 eV, against the energy in eV from the valence top. An orbital's share counts only what lies in the atoms' spheres. Energies with no states are left out. Columns: total, H s, Ca d, Rb d, Sn p.
-8.0: 0.03 0.01 0.00 0.00 0.00
-7.8: 0.13 0.06 0.00 0.00 0.00
-7.6: 0.07 0.03 0.00 0.00 0.00
-7.4: 0.06 0.02 0.00 0.00 0.00
-7.2: 0.16 0.07 0.00 0.00 0.00
-7.0: 0.14 0.04 0.00 0.00 0.00
-6.8: 0.21 0.05 0.00 0.00 0.01
-6.6: 0.10 0.02 0.00 0.00 0.00
-5.0: 0.02 0.00 0.00 0.00 0.00
-4.8: 0.07 0.01 0.00 0.00 0.00
-4.6: 0.05 0.01 0.00 0.00 0.00
-4.4: 0.04 0.01 0.00 0.00 0.00
-4.2: 0.09 0.02 0.00 0.00 0.00
-4.0: 0.13 0.03 0.00 0.00 0.01
-3.8: 0.28 0.07 0.00 0.00 0.03
-3.6: 0.27 0.07 0.00 0.00 0.04
-3.4: 0.23 0.06 0.00 0.00 0.03
-3.2: 0.21 0.06 0.00 0.00 0.02
-3.0: 0.27 0.07 0.00 0.00 0.02
-2.8: 0.22 0.06 0.01 0.00 0.00
-2.6: 0.27 0.07 0.01 0.00 0.00
-2.4: 0.33 0.08 0.01 0.00 0.02
-2.2: 0.49 0.11 0.02 0.00 0.04
-2.0: 0.63 0.15 0.02 0.01 0.05
-1.8: 0.71 0.17 0.03 0.01 0.05
-1.6: 0.41 0.09 0.02 0.00 0.03
-1.4: 0.16 0.04 0.01 0.00 0.00
-1.2: 0.13 0.03 0.00 0.00 0.01
-1.0: 0.08 0.02 0.00 0.00 0.00
-0.8: 0.01 0.00 0.00 0.00 0.00
-0.4: 0.12 0.00 0.00 0.00 0.04
-0.2: 0.21 0.01 0.00 0.00 0.07
0.0: 0.11 0.01 0.00 0.00 0.03
1.8: 0.02 0.00 0.00 0.00 0.00
2.0: 0.13 0.00 0.01 0.00 0.01
2.2: 0.24 0.00 0.04 0.01 0.01
2.4: 0.35 0.01 0.06 0.01 0.01
2.6: 0.31 0.01 0.03 0.01 0.02
2.8: 0.33 0.01 0.03 0.01 0.03
3.0: 0.36 0.01 0.03 0.02 0.03
3.2: 0.36 0.01 0.04 0.02 0.03
3.4: 0.43 0.01 0.06 0.02 0.03
3.6: 0.48 0.01 0.09 0.03 0.02
3.8: 0.44 0.01 0.09 0.03 0.02
4.0: 0.49 0.01 0.11 0.03 0.01
4.2: 0.47 0.01 0.10 0.04 0.01
4.4: 0.53 0.01 0.11 0.04 0.01
4.6: 0.57 0.01 0.12 0.05 0.01
4.8: 0.56 0.01 0.11 0.06 0.01
5.0: 0.59 0.01 0.11 0.07 0.01
5.2: 0.62 0.01 0.11 0.08 0.02
5.4: 0.63 0.01 0.12 0.09 0.02
5.6: 0.67 0.01 0.14 0.09 0.02
5.8: 0.71 0.01 0.17 0.09 0.02
6.0: 0.71 0.01 0.19 0.10 0.01
6.2: 0.60 0.01 0.16 0.08 0.01

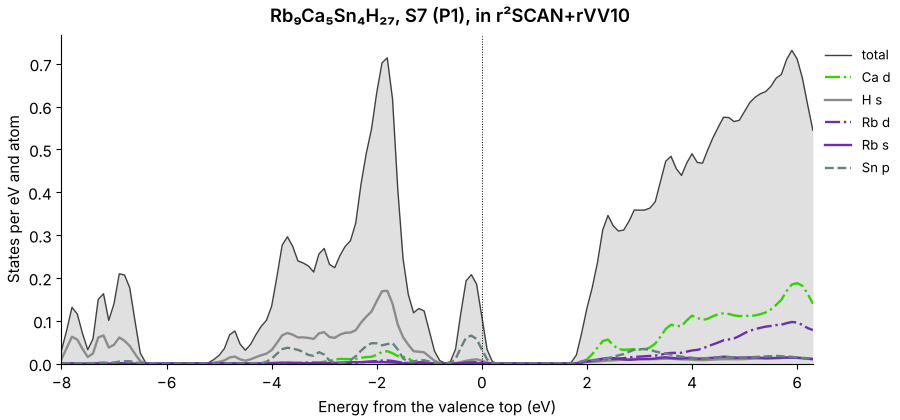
Density of states of S7, smeared by 0.1 eV. The gap on the k-mesh is 1.92 eV. The valence top has most weight on Sn p, and the conduction bottom on Sn p. No bands along a path were calculated for this cell of 45 atoms.

S8, an ordered state, has 45 atoms in the cell that was calculated.
Its relaxation, from the learned potential's structure, with the volume in Å³/atom, the pressure in GPa, the largest force in eV/Å and the energy in meV/atom above the last step's:
19.710 +0.21 0.180 +0.43
20.106 -0.06 0.186 +0.60
19.778 -0.04 0.077 +0.04
19.827 -0.07 0.108 +0.05
19.851 -0.08 0.059 +0.03
19.825 -0.05 0.055 +0.01
19.803 -0.05 0.013 0.00
Relaxed:
P1; a 5.959, b 9.178, c 17.483, α 101.8, β 90.1, γ 107.4
Rb 0.641 0.313 0.472
Rb 0.789 0.638 0.956
Rb 0.099 0.237 0.922
Rb 0.516 0.052 0.818
Rb 0.273 0.623 0.821
Rb 0.272 0.605 0.128
Rb 0.077 0.151 0.177
Rb 0.915 0.924 0.458
Rb 0.279 0.644 0.386
Ca 0.398 0.953 0.592
Ca 0.067 0.194 0.700
Ca 0.671 0.384 0.709
Ca 0.881 0.771 0.667
Ca 0.288 0.554 0.588
Sn 0.601 0.296 0.054
Sn 0.446 0.951 0.028
Sn 0.668 0.461 0.269
Sn 0.842 0.769 0.232
H 0.996 0.200 0.365
H 0.902 0.306 0.075
H 0.453 0.977 0.469
H 0.630 0.916 0.948
H 0.649 0.842 0.297
H 0.466 0.131 0.305
H 0.949 0.427 0.253
H 0.658 0.304 0.953
H 0.254 0.559 0.967
H 0.684 0.126 0.671
H 0.896 0.330 0.797
H 0.211 0.930 0.957
H 0.370 0.230 0.617
H 0.907 0.128 0.340
H 0.039 0.421 0.663
H 0.378 0.318 0.787
H 0.785 0.644 0.775
H 0.192 0.394 0.471
H 0.418 0.055 0.318
H 0.631 0.530 0.624
H 0.293 0.784 0.687
H 0.759 0.542 0.374
H 0.974 0.996 0.769
H 0.589 0.767 0.568
H 0.092 0.709 0.549
H 0.047 0.974 0.617
H 0.079 0.840 0.307
Rb has 3 to 10 H at 2.74–3.49 Å (uncounted ones from 3.30); Ca has 6 or 7 H at 2.19–2.54 Å; Sn has 2 H at 1.80–1.84 Å; H–H contacts of 0.75 Å.
By those neighbours, the Rb polyhedra share corners, edges and faces with one another and form sheets; the Ca polyhedra share corners, edges and faces with one another and form sheets; no two Sn share an anion. All the bonds between cations and anions together form a three-dimensional network.

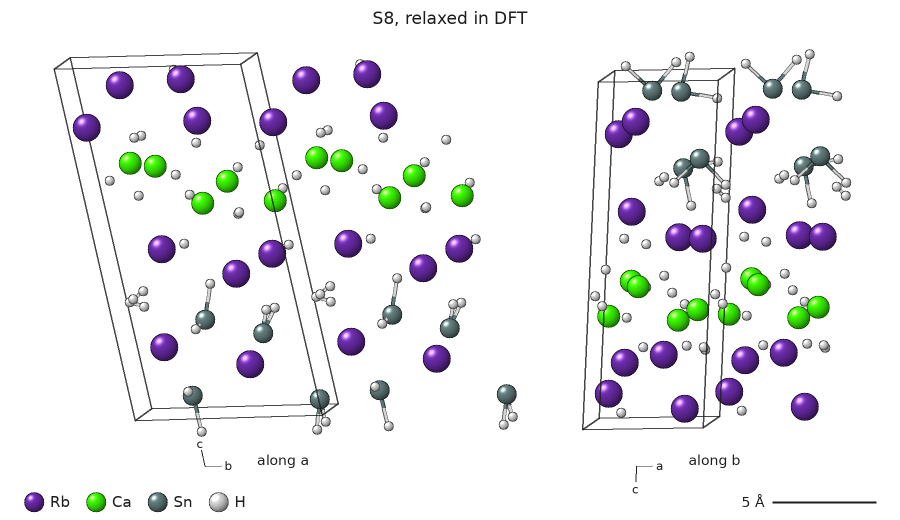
S8, relaxed in DFT, seen along a (left) and along b (right), with its conventional cell outlined. The bonds of Rb and Ca are left out.

Volume 19.80 Å³/atom. Energy +1.4 meV/atom above DFT's lowest, where the learned potential had +0.7 above its own lowest of these.
On the final k-mesh, 4×3×2, the largest force is 0.014 eV/Å.
The gap is 1.89 eV, and direct to within 0.005 eV.
The valence top lies at k = (0.000, 0.000, 0.000) in the calculated cell's axes, and is 62% Sn p, 20% H s, 8% Sn s and 4% Rb d. Its inverse masses along x, y and z are 0.23, 0.87 and 0.07 per electron mass.
The conduction bottom lies at k = (0.000, 0.000, 0.500) in the calculated cell's axes, and is 33% Sn p, 19% Rb s, 13% Rb d, 9% Sn d and 9% H s. Its inverse masses along x, y and z are 2.47, 0.51 and 0.37 per electron mass.
The relaxation and the bands in r²SCAN+rVV10 took 11009 s on 60 CPU cores (Intel(R) Xeon(R) Processor).
In our DFT code, on that code's own k-mesh, r²SCAN without rVV10 gives a gap of 1.95 eV and the hybrid with 28.5% exact exchange 3.31 eV. That share is 1/ε∞, with ε∞ = 3.51 from r²SCAN's linear response for S2, since this one's own ε∞ wasn't calculated. Adding the shift gives 3.25 eV.
The density of states per eV and atom, smeared by 0.1 eV, against the energy in eV from the valence top. An orbital's share counts only what lies in the atoms' spheres. Energies with no states are left out. Columns: total, H s, Ca d, Rb d, Sn s, Sn p.
-8.0: 0.02 0.01 0.00 0.00 0.00 0.00
-7.8: 0.11 0.06 0.00 0.00 0.01 0.00
-7.6: 0.09 0.05 0.00 0.00 0.00 0.00
-7.4: 0.03 0.01 0.00 0.00 0.00 0.00
-7.2: 0.17 0.07 0.00 0.00 0.02 0.00
-7.0: 0.26 0.07 0.00 0.00 0.06 0.01
-6.8: 0.17 0.04 0.00 0.00 0.04 0.00
-6.6: 0.05 0.01 0.00 0.00 0.01 0.00
-5.0: 0.01 0.00 0.00 0.00 0.00 0.00
-4.8: 0.03 0.01 0.00 0.00 0.00 0.00
-4.6: 0.08 0.02 0.00 0.00 0.00 0.00
-4.4: 0.03 0.01 0.00 0.00 0.00 0.00
-4.2: 0.07 0.01 0.00 0.00 0.00 0.00
-4.0: 0.19 0.04 0.00 0.00 0.00 0.02
-3.8: 0.22 0.05 0.00 0.00 0.00 0.03
-3.6: 0.34 0.08 0.00 0.00 0.00 0.04
-3.4: 0.26 0.07 0.00 0.00 0.00 0.04
-3.2: 0.26 0.07 0.00 0.00 0.00 0.02
-3.0: 0.11 0.03 0.00 0.00 0.00 0.00
-2.8: 0.25 0.06 0.01 0.00 0.00 0.02
-2.6: 0.40 0.09 0.01 0.00 0.01 0.03
-2.4: 0.38 0.09 0.01 0.00 0.01 0.03
-2.2: 0.31 0.08 0.01 0.00 0.00 0.01
-2.0: 0.34 0.09 0.02 0.00 0.00 0.00
-1.8: 0.53 0.14 0.02 0.01 0.01 0.01
-1.6: 0.56 0.14 0.03 0.01 0.01 0.03
-1.4: 0.38 0.09 0.02 0.00 0.01 0.03
-1.2: 0.22 0.04 0.01 0.00 0.01 0.02
-1.0: 0.13 0.02 0.00 0.00 0.01 0.02
-0.8: 0.03 0.00 0.00 0.00 0.00 0.01
-0.6: 0.17 0.00 0.00 0.00 0.00 0.06
-0.4: 0.05 0.00 0.00 0.00 0.00 0.02
-0.2: 0.14 0.01 0.00 0.00 0.00 0.04
0.0: 0.06 0.00 0.00 0.00 0.00 0.02
1.8: 0.01 0.00 0.00 0.00 0.00 0.00
2.0: 0.06 0.00 0.00 0.00 0.00 0.00
2.2: 0.19 0.00 0.03 0.01 0.00 0.01
2.4: 0.38 0.01 0.05 0.01 0.00 0.02
2.6: 0.38 0.01 0.04 0.01 0.01 0.02
2.8: 0.33 0.01 0.03 0.01 0.01 0.03
3.0: 0.32 0.01 0.03 0.01 0.01 0.03
3.2: 0.34 0.01 0.03 0.02 0.01 0.03
3.4: 0.34 0.01 0.04 0.02 0.01 0.03
3.6: 0.47 0.01 0.08 0.03 0.01 0.03
3.8: 0.43 0.01 0.08 0.03 0.01 0.02
4.0: 0.49 0.01 0.10 0.03 0.00 0.01
4.2: 0.54 0.01 0.11 0.04 0.00 0.02
4.4: 0.55 0.01 0.11 0.05 0.00 0.02
4.6: 0.55 0.01 0.12 0.05 0.00 0.01
4.8: 0.59 0.01 0.12 0.06 0.00 0.02
5.0: 0.59 0.01 0.12 0.07 0.00 0.02
5.2: 0.61 0.01 0.11 0.08 0.00 0.02
5.4: 0.63 0.01 0.12 0.09 0.00 0.01
5.6: 0.65 0.01 0.13 0.10 0.00 0.01
5.8: 0.65 0.01 0.15 0.09 0.00 0.01
6.0: 0.68 0.01 0.17 0.10 0.00 0.01
6.2: 0.65 0.01 0.16 0.10 0.00 0.01

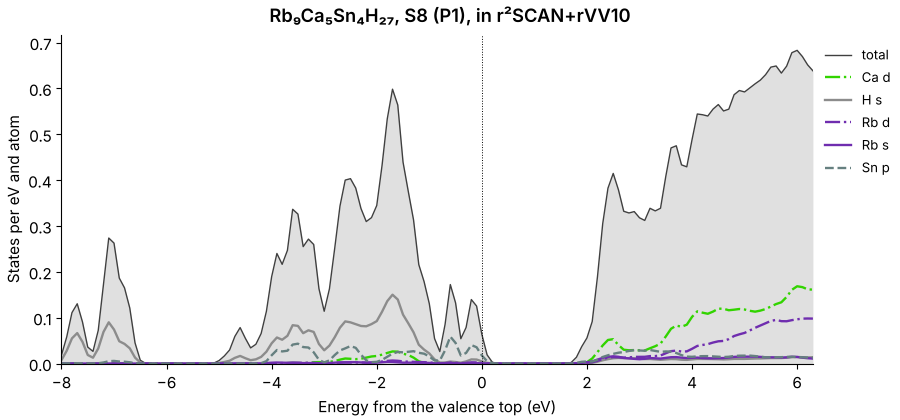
Density of states of S8, smeared by 0.1 eV. The gap on the k-mesh is 1.89 eV. The valence top has most weight on Sn p, and the conduction bottom on Sn p. No bands along a path were calculated for this cell of 45 atoms.
